# The electronic structure of Zr2Si3Se9O, state by state

The nominal charges in Zr2Si3Se9O are Zr +4, Si +4, Se -2 and O -2. A search with a learned interatomic potential found its low states, of which a few were chosen to stand for the rest. The states were relaxed in DFT (VASP 6.6.1, r²SCAN+rVV10, PAW, a cutoff of 600 eV, no spin-orbit coupling and no U), keeping their symmetry. They were picked by the potential's energies, as the lowest states of the close polymorphs and of some unlike ones, so some low states are left out. The relaxations used a coarser k-mesh than the final energies and bands. A structure is given by its space group, its conventional cell in Å and degrees, and one atom of each site, with its Wyckoff position and fractional coordinates. Wave vectors and meshes refer to the primitive cell that was calculated, which isn't always the one printed. An atom's neighbours are those within 1.2 times the distance of its nearest, with each distance scaled by the two atoms' covalent radii, and any within the sum of those radii.

S1, an ordered state, has 45 atoms in the cell that was calculated.
Its relaxation, from the learned potential's structure, with the volume in Å³/atom, the pressure in GPa, the largest force in eV/Å and the energy in meV/atom above the last step's:
25.447 +1.40 0.206 +2.91
25.959 +1.02 0.207 +2.17
26.115 +0.02 0.148 +0.24
25.984 0.00 0.056 +0.05
25.991 +0.01 0.012 0.00
Relaxed:
Cm; a 30.055, b 3.583, c 21.730, α 90.0, β 91.4, γ 90.0
Zr 2a 0.564 0.000 0.923
Zr 2a 0.524 0.500 0.086
Zr 2a 0.873 0.000 0.512
Zr 2a 0.835 0.500 0.677
Zr 2a 0.765 0.000 0.198
Zr 2a 0.694 0.500 0.338
Si 2a 0.739 0.500 0.028
Si 2a 0.608 0.500 0.761
Si 2a 0.543 0.000 0.217
Si 2a 0.504 0.500 0.772
Si 2a 0.990 0.500 0.453
Si 2a 0.770 0.000 0.772
Si 2a 0.915 0.500 0.350
Si 2a 0.841 0.500 0.060
Si 2a 0.685 0.000 0.473
Se 2a 0.713 0.500 0.126
Se 2a 0.641 0.000 0.714
Se 2a 0.620 0.500 0.865
Se 2a 0.739 0.500 0.822
Se 2a 0.588 0.000 0.136
Se 2a 0.978 0.500 0.161
Se 2a 0.594 0.500 0.005
Se 2a 0.993 0.500 0.006
Se 2a 0.710 0.000 0.974
Se 2a 0.500 0.500 0.876
Se 2a 0.537 0.500 0.460
Se 2a 0.944 0.500 0.534
Se 2a 0.678 0.500 0.539
Se 2a 0.846 0.000 0.777
Se 2a 0.763 0.000 0.668
Se 2a 0.892 0.000 0.637
Se 2a 0.814 0.500 0.550
Se 2a 0.966 0.500 0.731
Se 2a 0.858 0.500 0.417
Se 2a 0.883 0.000 0.031
Se 2a 0.831 0.500 0.164
Se 2a 0.552 0.500 0.284
Se 2a 0.745 0.000 0.413
Se 2a 0.634 0.000 0.393
Se 2a 0.778 0.500 0.287
Se 2a 0.680 0.000 0.250
Se 2a 0.909 0.000 0.284
O 2a 0.793 0.500 0.025
O 2a 0.555 0.500 0.746
O 2a 0.963 0.500 0.386
Zr has 7 Se at 2.64–2.85 Å; Si has 4 Se/O at 1.62–2.31 Å.
By those neighbours, the Zr polyhedra share edges and faces with one another and form chains; the Si polyhedra share corners with one another and form chains. All the bonds between cations and anions together form chains.

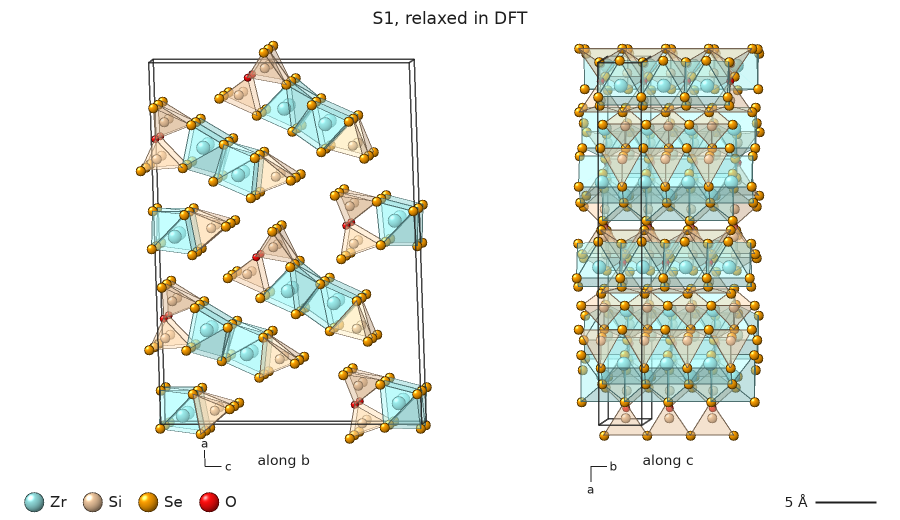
S1, relaxed in DFT, seen along b (left) and along c (right), with its conventional cell outlined. Polyhedra are drawn round Zr and Si.

Volume 25.99 Å³/atom. Energy 0.0 meV/atom above DFT's lowest, where the learned potential had 0.0 above its own lowest of these.
On the final k-mesh, 7×2×1, the largest force is 0.053 eV/Å.
The gap is 0.61 eV, and direct.
The valence top lies at k = (0.000, 0.500, 0.000) in the calculated cell's axes, and is 92% Se p and 5% Zr d. Its inverse masses along x, y and z are 0.02, 6.77 and 0.03 per electron mass.
The conduction bottom lies at k = (0.000, 0.500, 0.000) in the calculated cell's axes, and is 59% Zr d, 23% Se p, 6% Se d and 4% Si s. Its inverse masses along x, y and z are 0.25, 4.02 and 0.39 per electron mass.
The relaxation and the bands in r²SCAN+rVV10 took 4044 s on 16 CPU cores (Intel(R) Xeon(R) Processor).
In our DFT code, on that code's own k-mesh, r²SCAN without rVV10 gives a gap of 0.64 eV and the hybrid with 15.2% exact exchange 1.41 eV. That share is 1/ε∞, with ε∞ = 6.56 from r²SCAN's linear response for this state. Adding the shift gives 1.37 eV.
The bands nearest the valence top, in eV from it:
Γ: -1.01 -0.99 -0.94 -0.87 -0.72 -0.08 -0.05 0.00 0.63 0.68 0.74 0.77 0.83 0.85 1.60 1.71
C: -1.35 -1.33 -1.31 -1.30 -1.22 -1.19 -1.14 -1.00 1.17 1.18 1.21 1.26 1.29 1.34 2.24 2.27
C_2: -1.35 -1.33 -1.31 -1.30 -1.22 -1.19 -1.14 -1.00 1.17 1.18 1.21 1.26 1.29 1.34 2.24 2.27
Y_2: -0.98 -0.94 -0.91 -0.86 -0.77 -0.09 -0.05 0.00 0.61 0.68 0.75 0.78 0.82 0.84 1.59 1.69
M_2: -0.98 -0.95 -0.94 -0.85 -0.72 -0.08 -0.05 0.00 0.62 0.66 0.74 0.77 0.83 0.85 1.63 1.67
D: -1.36 -1.33 -1.32 -1.29 -1.22 -1.20 -1.14 -1.00 1.17 1.17 1.20 1.26 1.30 1.34 2.23 2.26
D_2: -1.36 -1.33 -1.32 -1.29 -1.22 -1.20 -1.14 -1.00 1.17 1.17 1.20 1.26 1.30 1.34 2.23 2.26
A: -0.99 -0.96 -0.94 -0.91 -0.77 -0.08 -0.05 0.00 0.64 0.68 0.69 0.80 0.83 0.85 1.63 1.69
L_2: -1.34 -1.34 -1.33 -1.27 -1.22 -1.18 -1.15 -1.00 1.16 1.17 1.21 1.25 1.30 1.34 2.23 2.26
V_2: -1.36 -1.33 -1.32 -1.27 -1.22 -1.21 -1.13 -1.00 1.17 1.18 1.21 1.26 1.29 1.34 2.23 2.27
0.2 of the way from Γ to C: -0.94 -0.91 -0.88 -0.83 -0.70 -0.63 -0.60 -0.55 0.99 1.02 1.10 1.17 1.23 1.25 1.83 1.90
0.4 of the way from Γ to C: -1.21 -1.18 -1.01 -0.99 -0.97 -0.89 -0.82 -0.77 1.44 1.47 1.55 1.64 1.68 1.74 1.82 1.89
0.6 of the way from Γ to C: -1.36 -1.26 -1.23 -1.19 -1.11 -1.05 -0.92 -0.83 1.35 1.39 1.42 1.51 1.53 1.59 2.20 2.26
0.8 of the way from Γ to C: -1.35 -1.32 -1.26 -1.23 -1.18 -1.15 -1.07 -1.00 1.20 1.22 1.24 1.28 1.33 1.40 2.32 2.40
0.2 of the way from C_2 to Y_2: -1.34 -1.32 -1.30 -1.21 -1.20 -1.10 -1.02 -1.01 1.21 1.23 1.27 1.29 1.34 1.41 2.35 2.42
0.4 of the way from C_2 to Y_2: -1.30 -1.27 -1.22 -1.18 -1.09 -1.03 -0.91 -0.83 1.39 1.40 1.44 1.53 1.56 1.61 2.17 2.21
0.6 of the way from C_2 to Y_2: -1.20 -1.10 -1.00 -0.99 -0.97 -0.90 -0.84 -0.76 1.42 1.45 1.54 1.61 1.68 1.73 1.83 1.89
0.8 of the way from C_2 to Y_2: -0.99 -0.95 -0.85 -0.77 -0.73 -0.60 -0.58 -0.53 0.95 1.01 1.10 1.14 1.22 1.23 1.81 1.90
0.2 of the way from Y_2 to Γ: -0.98 -0.94 -0.92 -0.87 -0.76 -0.09 -0.05 0.00 0.61 0.68 0.75 0.78 0.82 0.84 1.59 1.69
0.4 of the way from Y_2 to Γ: -0.98 -0.94 -0.93 -0.88 -0.75 -0.08 -0.05 0.00 0.61 0.68 0.74 0.78 0.83 0.84 1.59 1.70
0.6 of the way from Y_2 to Γ: -0.98 -0.96 -0.94 -0.88 -0.73 -0.08 -0.05 0.00 0.62 0.68 0.74 0.78 0.83 0.85 1.60 1.70
0.8 of the way from Y_2 to Γ: -1.00 -0.99 -0.94 -0.87 -0.72 -0.08 -0.05 0.00 0.62 0.68 0.74 0.77 0.83 0.85 1.60 1.71
0.2 of the way from Γ to M_2: -0.99 -0.98 -0.94 -0.86 -0.74 -0.08 -0.05 0.00 0.62 0.68 0.74 0.77 0.83 0.85 1.60 1.71
0.4 of the way from Γ to M_2: -0.98 -0.95 -0.94 -0.83 -0.77 -0.08 -0.05 0.00 0.62 0.68 0.74 0.78 0.83 0.85 1.61 1.70
0.6 of the way from Γ to M_2: -0.98 -0.94 -0.94 -0.83 -0.76 -0.08 -0.05 0.00 0.62 0.67 0.74 0.78 0.83 0.85 1.62 1.68
0.8 of the way from Γ to M_2: -0.98 -0.95 -0.94 -0.85 -0.73 -0.08 -0.05 0.00 0.62 0.67 0.74 0.78 0.83 0.85 1.63 1.68
0.2 of the way from M_2 to D: -1.00 -0.96 -0.85 -0.76 -0.71 -0.62 -0.58 -0.54 0.96 1.00 1.09 1.14 1.21 1.26 1.82 1.89
0.4 of the way from M_2 to D: -1.18 -1.14 -1.03 -0.99 -0.96 -0.90 -0.82 -0.78 1.42 1.45 1.54 1.61 1.67 1.73 1.83 1.88
0.6 of the way from M_2 to D: -1.30 -1.25 -1.25 -1.17 -1.12 -1.02 -0.90 -0.84 1.39 1.41 1.43 1.53 1.56 1.60 2.17 2.21
0.8 of the way from M_2 to D: -1.33 -1.31 -1.28 -1.24 -1.19 -1.12 -1.02 -0.99 1.21 1.23 1.28 1.30 1.33 1.41 2.35 2.40
0.2 of the way from D_2 to A: -1.35 -1.33 -1.29 -1.22 -1.19 -1.10 -1.08 -1.01 1.20 1.22 1.25 1.29 1.31 1.40 2.33 2.34
0.4 of the way from D_2 to A: -1.37 -1.23 -1.22 -1.20 -1.14 -1.04 -0.92 -0.83 1.36 1.38 1.42 1.51 1.53 1.59 2.20 2.25
0.6 of the way from D_2 to A: -1.24 -1.14 -1.02 -0.99 -0.93 -0.92 -0.84 -0.76 1.44 1.47 1.55 1.63 1.69 1.74 1.81 1.89
0.8 of the way from D_2 to A: -0.96 -0.89 -0.86 -0.80 -0.74 -0.63 -0.61 -0.55 1.00 1.02 1.06 1.21 1.23 1.24 1.84 1.90
0.2 of the way from A to Γ: -0.99 -0.98 -0.94 -0.89 -0.77 -0.08 -0.05 0.00 0.63 0.68 0.69 0.80 0.83 0.85 1.63 1.69
0.4 of the way from A to Γ: -1.00 -0.99 -0.94 -0.86 -0.76 -0.08 -0.05 0.00 0.63 0.68 0.70 0.80 0.82 0.85 1.62 1.70
0.6 of the way from A to Γ: -1.00 -0.99 -0.94 -0.85 -0.74 -0.08 -0.05 0.00 0.63 0.68 0.72 0.79 0.83 0.85 1.61 1.71
0.8 of the way from A to Γ: -1.01 -0.99 -0.94 -0.86 -0.73 -0.08 -0.05 0.00 0.63 0.68 0.73 0.78 0.83 0.85 1.60 1.71
0.2 of the way from L_2 to Γ: -1.35 -1.32 -1.29 -1.22 -1.20 -1.12 -1.05 -1.00 1.20 1.22 1.26 1.29 1.32 1.40 2.34 2.38
0.4 of the way from L_2 to Γ: -1.35 -1.25 -1.23 -1.19 -1.12 -1.03 -0.91 -0.83 1.37 1.39 1.43 1.52 1.55 1.60 2.18 2.23
0.6 of the way from L_2 to Γ: -1.23 -1.15 -1.01 -0.99 -0.96 -0.90 -0.82 -0.77 1.43 1.46 1.54 1.63 1.68 1.73 1.82 1.89
0.8 of the way from L_2 to Γ: -0.94 -0.91 -0.88 -0.82 -0.70 -0.62 -0.59 -0.54 0.98 1.01 1.09 1.17 1.22 1.25 1.83 1.90
0.2 of the way from Γ to V_2: -0.94 -0.91 -0.88 -0.83 -0.69 -0.62 -0.59 -0.54 0.98 1.01 1.09 1.16 1.22 1.25 1.83 1.90
0.4 of the way from Γ to V_2: -1.21 -1.17 -1.01 -0.99 -0.97 -0.89 -0.82 -0.77 1.43 1.46 1.54 1.63 1.68 1.73 1.82 1.89
0.6 of the way from Γ to V_2: -1.36 -1.25 -1.23 -1.18 -1.11 -1.04 -0.92 -0.83 1.36 1.39 1.43 1.52 1.55 1.60 2.18 2.24
0.8 of the way from Γ to V_2: -1.35 -1.32 -1.27 -1.22 -1.19 -1.12 -1.06 -0.99 1.20 1.23 1.25 1.29 1.33 1.40 2.33 2.42
The density of states per eV and atom, smeared by 0.1 eV, against the energy in eV from the valence top. An orbital's share counts only what lies in the atoms' spheres. Energies with no states are left out. Columns: total, O p, Si s, Si p, Se p, Se d, Zr s, Zr d.
-8.0: 0.15 0.00 0.03 0.01 0.03 0.00 0.00 0.00
-7.8: 0.05 0.00 0.01 0.00 0.01 0.00 0.00 0.00
-7.6: 0.15 0.00 0.04 0.00 0.03 0.00 0.00 0.00
-7.4: 0.12 0.00 0.02 0.00 0.02 0.00 0.00 0.00
-7.2: 0.35 0.01 0.07 0.01 0.07 0.00 0.00 0.00
-7.0: 0.23 0.03 0.03 0.01 0.04 0.00 0.00 0.00
-6.8: 0.25 0.04 0.02 0.03 0.05 0.00 0.00 0.00
-6.6: 0.04 0.01 0.00 0.01 0.01 0.00 0.00 0.00
-6.4: 0.30 0.10 0.00 0.03 0.03 0.00 0.00 0.00
-6.2: 0.32 0.09 0.01 0.03 0.05 0.00 0.00 0.00
-6.0: 0.18 0.07 0.00 0.02 0.02 0.00 0.00 0.00
-5.8: 0.51 0.15 0.01 0.04 0.08 0.00 0.00 0.00
-5.6: 0.21 0.06 0.01 0.01 0.03 0.00 0.00 0.00
-5.4: 0.41 0.11 0.00 0.03 0.07 0.00 0.01 0.00
-5.2: 0.33 0.01 0.00 0.03 0.10 0.00 0.01 0.00
-5.0: 0.34 0.00 0.00 0.03 0.11 0.00 0.00 0.01
-4.8: 0.35 0.00 0.00 0.02 0.12 0.00 0.01 0.01
-4.6: 0.58 0.01 0.00 0.03 0.19 0.00 0.02 0.01
-4.4: 0.65 0.01 0.01 0.03 0.22 0.00 0.02 0.02
-4.2: 0.81 0.03 0.01 0.05 0.28 0.01 0.01 0.02
-4.0: 0.62 0.03 0.00 0.03 0.22 0.00 0.01 0.02
-3.8: 0.56 0.02 0.00 0.02 0.20 0.00 0.01 0.02
-3.6: 0.65 0.02 0.00 0.02 0.24 0.00 0.01 0.02
-3.4: 0.71 0.03 0.00 0.03 0.27 0.00 0.01 0.02
-3.2: 0.79 0.02 0.00 0.04 0.31 0.01 0.01 0.03
-3.0: 0.68 0.02 0.00 0.02 0.26 0.00 0.01 0.03
-2.8: 0.76 0.03 0.00 0.02 0.30 0.00 0.01 0.03
-2.6: 0.72 0.03 0.00 0.02 0.29 0.00 0.00 0.03
-2.4: 0.68 0.01 0.00 0.01 0.28 0.00 0.00 0.04
-2.2: 0.81 0.01 0.00 0.01 0.34 0.00 0.00 0.05
-2.0: 0.92 0.01 0.00 0.01 0.40 0.00 0.00 0.06
-1.8: 1.03 0.01 0.00 0.01 0.46 0.00 0.00 0.05
-1.6: 0.98 0.01 0.00 0.01 0.46 0.00 0.00 0.05
-1.4: 0.94 0.00 0.00 0.00 0.45 0.00 0.00 0.04
-1.2: 0.77 0.00 0.00 0.00 0.38 0.00 0.00 0.03
-1.0: 0.65 0.00 0.00 0.00 0.33 0.00 0.00 0.03
-0.8: 0.40 0.00 0.00 0.00 0.20 0.00 0.00 0.02
-0.6: 0.06 0.00 0.00 0.00 0.03 0.00 0.00 0.00
-0.2: 0.03 0.00 0.00 0.00 0.01 0.00 0.00 0.00
0.0: 0.07 0.00 0.00 0.00 0.04 0.00 0.00 0.00
0.6: 0.06 0.00 0.00 0.00 0.01 0.00 0.00 0.02
0.8: 0.11 0.00 0.00 0.00 0.01 0.00 0.00 0.03
1.0: 0.05 0.00 0.00 0.00 0.00 0.00 0.00 0.02
1.2: 0.38 0.00 0.00 0.00 0.04 0.01 0.00 0.14
1.4: 0.48 0.00 0.01 0.01 0.05 0.01 0.00 0.17
1.6: 0.28 0.00 0.01 0.00 0.03 0.01 0.00 0.10
1.8: 0.19 0.00 0.01 0.00 0.02 0.01 0.00 0.06
2.0: 0.33 0.00 0.01 0.01 0.03 0.01 0.00 0.12
2.2: 0.51 0.00 0.02 0.02 0.05 0.01 0.00 0.17
2.4: 0.39 0.00 0.02 0.01 0.05 0.01 0.00 0.10
2.6: 0.41 0.00 0.02 0.01 0.05 0.02 0.00 0.12
2.8: 0.53 0.00 0.02 0.01 0.07 0.02 0.00 0.17
3.0: 0.66 0.00 0.02 0.01 0.08 0.02 0.00 0.24
3.2: 0.62 0.00 0.02 0.02 0.08 0.02 0.00 0.22
3.4: 0.66 0.00 0.03 0.02 0.10 0.02 0.00 0.17
3.6: 0.81 0.00 0.05 0.04 0.13 0.03 0.00 0.17
3.8: 0.86 0.01 0.03 0.04 0.12 0.04 0.00 0.20
4.0: 0.71 0.00 0.01 0.04 0.11 0.03 0.00 0.17
4.2: 0.63 0.01 0.02 0.03 0.11 0.03 0.00 0.13
4.4: 0.61 0.01 0.02 0.04 0.11 0.03 0.00 0.12
4.6: 0.61 0.01 0.01 0.04 0.10 0.03 0.00 0.10
4.8: 0.79 0.01 0.02 0.07 0.14 0.04 0.01 0.11
5.0: 0.78 0.01 0.01 0.08 0.14 0.04 0.01 0.09
5.2: 0.65 0.01 0.01 0.07 0.11 0.03 0.01 0.07
5.4: 0.45 0.01 0.00 0.05 0.07 0.02 0.01 0.03
5.6: 0.38 0.01 0.00 0.05 0.06 0.02 0.01 0.02
5.8: 0.38 0.01 0.00 0.03 0.04 0.03 0.03 0.01
6.0: 0.58 0.01 0.00 0.06 0.07 0.04 0.03 0.02
6.2: 0.47 0.01 0.00 0.04 0.05 0.03 0.03 0.01
6.4: 0.62 0.01 0.01 0.06 0.07 0.04 0.04 0.02
6.6: 0.41 0.01 0.00 0.03 0.04 0.03 0.02 0.01
6.8: 0.49 0.01 0.00 0.03 0.05 0.04 0.03 0.01
7.0: 0.63 0.01 0.00 0.04 0.06 0.05 0.05 0.02
7.2: 0.58 0.01 0.00 0.03 0.05 0.05 0.04 0.01
7.4: 0.51 0.00 0.00 0.02 0.04 0.05 0.02 0.01
7.6: 0.61 0.01 0.00 0.02 0.05 0.06 0.02 0.02
7.8: 0.60 0.01 0.00 0.02 0.05 0.06 0.02 0.02
8.0: 0.65 0.01 0.00 0.02 0.05 0.06 0.02 0.02
8.2: 0.62 0.00 0.00 0.02 0.05 0.06 0.02 0.02

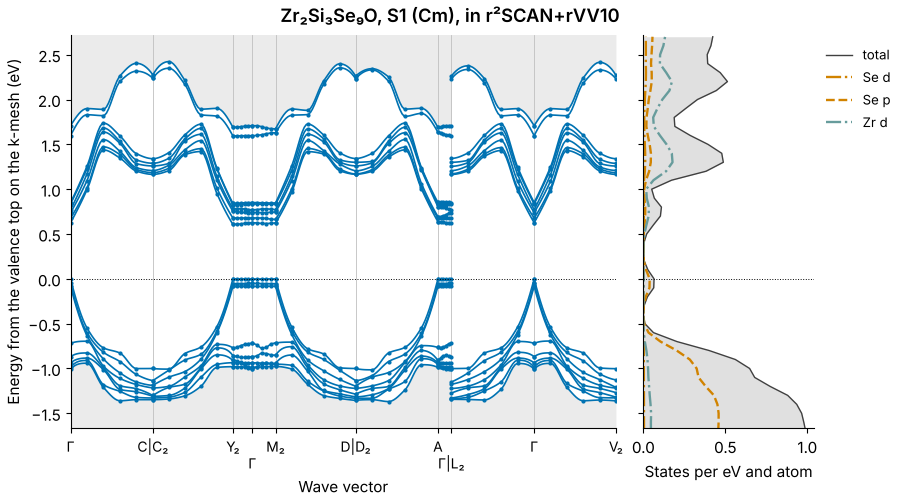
Bands and density of states of S1, in its cell of 45 atoms. The gap is 0.61 eV and direct. The valence top lies at k = (0.00, 0.50, 0.00) in the calculated cell's axes with most weight on Se p, and the conduction bottom at k = (0.00, 0.50, 0.00) in the calculated cell's axes with most on Zr d. Dots are calculated levels and lines join them in order of energy; only 16 bands round the valence top were kept, and any others lie in the grey areas.

S2, an ordered state, has 45 atoms in the cell that was calculated.
Its relaxation, from the learned potential's structure, with the volume in Å³/atom, the pressure in GPa, the largest force in eV/Å and the energy in meV/atom above the last step's:
25.805 +1.39 0.212 +2.94
26.324 +1.01 0.218 +2.08
26.396 +0.05 0.053 +0.07
26.392 0.00 0.024 0.00
Relaxed:
P1; a 3.583, b 14.985, c 22.282, α 89.5, β 90.0, γ 83.2
Zr 0.568 0.875 0.076
Zr 0.027 0.958 0.916
Zr 0.885 0.245 0.489
Zr 0.350 0.315 0.325
Zr 0.739 0.537 0.811
Zr 0.229 0.556 0.644
Si 0.244 0.526 0.982
Si 0.115 0.782 0.237
Si 0.545 0.922 0.788
Si 0.010 0.992 0.223
Si 0.498 0.018 0.561
Si 0.782 0.452 0.232
Si 0.420 0.175 0.654
Si 0.337 0.339 0.918
Si 0.680 0.655 0.529
Se 0.205 0.606 0.894
Se 0.649 0.714 0.283
Se 0.126 0.760 0.135
Se 0.249 0.518 0.184
Se 0.591 0.829 0.869
Se 0.480 0.053 0.841
Se 0.098 0.815 0.998
Se 0.497 0.019 0.994
Se 0.725 0.565 0.040
Se 0.004 0.003 0.122
Se 0.046 0.921 0.559
Se 0.456 0.102 0.476
Se 0.159 0.696 0.470
Se 0.858 0.299 0.228
Se 0.777 0.462 0.334
Se 0.907 0.200 0.368
Se 0.327 0.361 0.446
Se 0.473 0.067 0.263
Se 0.365 0.284 0.581
Se 0.884 0.245 0.935
Se 0.312 0.391 0.822
Se 0.053 0.906 0.724
Se 0.754 0.506 0.554
Se 0.655 0.704 0.625
Se 0.780 0.454 0.700
Se 0.187 0.641 0.754
Se 0.912 0.191 0.717
O 0.297 0.419 0.968
O 0.062 0.889 0.249
O 0.469 0.077 0.622
Zr has 7 Se at 2.64–2.87 Å; Si has 4 Se/O at 1.62–2.31 Å.
By those neighbours, the Zr polyhedra share edges and faces with one another and form chains; the Si polyhedra share corners with one another and form chains. All the bonds between cations and anions together form chains.

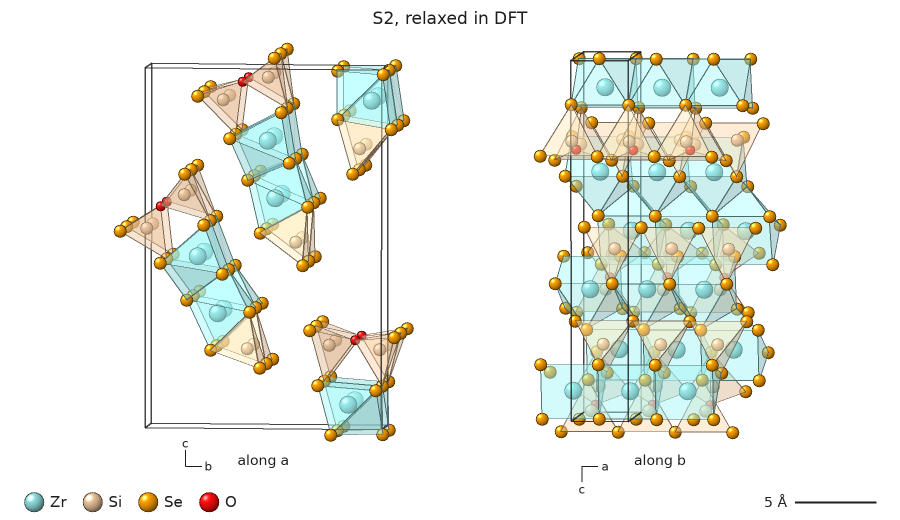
S2, relaxed in DFT, seen along a (left) and along b (right), with its conventional cell outlined. Polyhedra are drawn round Zr and Si.

Volume 26.39 Å³/atom. Energy +3.2 meV/atom above DFT's lowest, where the learned potential had +3.0 above its own lowest of these.
On the final k-mesh, 7×2×1, the largest force is 0.053 eV/Å.
The gap is 0.63 eV, and direct to within 0.005 eV.
The valence top lies at k = (0.000, 0.000, 0.000) in the calculated cell's axes, and is 93% Se p and 4% Zr d. Its inverse masses along x, y and z are 6.77, 0.04 and 0.03 per electron mass.
The conduction bottom lies at k = (0.000, 0.500, 0.000) in the calculated cell's axes, and is 62% Zr d, 22% Se p, 6% Se d and 4% Si s. Its inverse masses along x, y and z are 4.20, 0.25 and 0.18 per electron mass.
The relaxation and the bands in r²SCAN+rVV10 took 3313 s on 16 CPU cores (Intel(R) Xeon(R) Processor).
In our DFT code, on that code's own k-mesh, r²SCAN without rVV10 gives a gap of 0.67 eV and the hybrid with 15.2% exact exchange 1.43 eV. That share is 1/ε∞, with ε∞ = 6.56 from r²SCAN's linear response for S1, since this one's own ε∞ wasn't calculated. Adding the shift gives 1.39 eV.
The density of states per eV and atom, smeared by 0.1 eV, against the energy in eV from the valence top. An orbital's share counts only what lies in the atoms' spheres. Energies with no states are left out. Columns: total, O p, Si s, Si p, Se p, Zr d.
-8.0: 0.15 0.00 0.03 0.01 0.03 0.00
-7.8: 0.04 0.00 0.01 0.00 0.01 0.00
-7.6: 0.14 0.00 0.04 0.00 0.03 0.00
-7.4: 0.10 0.00 0.02 0.00 0.02 0.00
-7.2: 0.37 0.01 0.07 0.01 0.07 0.00
-7.0: 0.22 0.02 0.03 0.01 0.04 0.00
-6.8: 0.27 0.04 0.02 0.03 0.05 0.00
-6.6: 0.04 0.01 0.00 0.01 0.01 0.00
-6.4: 0.29 0.10 0.00 0.03 0.03 0.00
-6.2: 0.32 0.09 0.01 0.03 0.05 0.00
-6.0: 0.18 0.07 0.00 0.02 0.02 0.00
-5.8: 0.50 0.15 0.01 0.04 0.08 0.00
-5.6: 0.21 0.06 0.01 0.02 0.03 0.00
-5.4: 0.36 0.11 0.00 0.02 0.06 0.00
-5.2: 0.35 0.01 0.00 0.03 0.11 0.00
-5.0: 0.35 0.00 0.00 0.03 0.12 0.01
-4.8: 0.30 0.00 0.00 0.02 0.10 0.01
-4.6: 0.56 0.01 0.00 0.03 0.19 0.01
-4.4: 0.69 0.01 0.01 0.04 0.23 0.02
-4.2: 0.77 0.03 0.01 0.05 0.27 0.01
-4.0: 0.64 0.03 0.00 0.03 0.22 0.02
-3.8: 0.54 0.02 0.00 0.01 0.19 0.02
-3.6: 0.70 0.02 0.00 0.02 0.25 0.03
-3.4: 0.65 0.02 0.00 0.03 0.24 0.02
-3.2: 0.84 0.03 0.00 0.04 0.33 0.03
-3.0: 0.68 0.02 0.00 0.02 0.26 0.03
-2.8: 0.77 0.03 0.00 0.02 0.31 0.03
-2.6: 0.71 0.03 0.00 0.02 0.29 0.03
-2.4: 0.67 0.01 0.00 0.01 0.28 0.04
-2.2: 0.79 0.01 0.00 0.01 0.33 0.05
-2.0: 0.93 0.01 0.00 0.01 0.40 0.06
-1.8: 0.96 0.01 0.00 0.01 0.43 0.05
-1.6: 1.00 0.01 0.00 0.01 0.47 0.05
-1.4: 0.90 0.00 0.00 0.01 0.44 0.04
-1.2: 0.85 0.00 0.00 0.00 0.42 0.04
-1.0: 0.67 0.00 0.00 0.00 0.33 0.03
-0.8: 0.45 0.00 0.00 0.00 0.23 0.02
-0.6: 0.07 0.00 0.00 0.00 0.04 0.00
-0.2: 0.02 0.00 0.00 0.00 0.01 0.00
0.0: 0.07 0.00 0.00 0.00 0.04 0.00
0.2: 0.01 0.00 0.00 0.00 0.00 0.00
0.6: 0.06 0.00 0.00 0.00 0.01 0.02
0.8: 0.11 0.00 0.00 0.00 0.01 0.04
1.0: 0.04 0.00 0.00 0.00 0.00 0.01
1.2: 0.35 0.00 0.00 0.00 0.03 0.13
1.4: 0.49 0.00 0.01 0.00 0.05 0.18
1.6: 0.28 0.00 0.01 0.00 0.03 0.10
1.8: 0.21 0.00 0.01 0.00 0.02 0.07
2.0: 0.31 0.00 0.01 0.01 0.03 0.11
2.2: 0.54 0.00 0.02 0.02 0.05 0.19
2.4: 0.36 0.00 0.02 0.01 0.04 0.09
2.6: 0.46 0.00 0.02 0.01 0.06 0.13
2.8: 0.46 0.00 0.02 0.01 0.06 0.15
3.0: 0.65 0.00 0.02 0.01 0.08 0.24
3.2: 0.61 0.00 0.02 0.01 0.08 0.22
3.4: 0.69 0.00 0.03 0.02 0.10 0.19
3.6: 0.81 0.00 0.05 0.04 0.13 0.17
3.8: 0.83 0.01 0.03 0.04 0.12 0.20
4.0: 0.74 0.00 0.02 0.04 0.11 0.19
4.2: 0.60 0.01 0.02 0.03 0.10 0.13
4.4: 0.62 0.01 0.02 0.04 0.11 0.12
4.6: 0.65 0.01 0.01 0.05 0.11 0.10

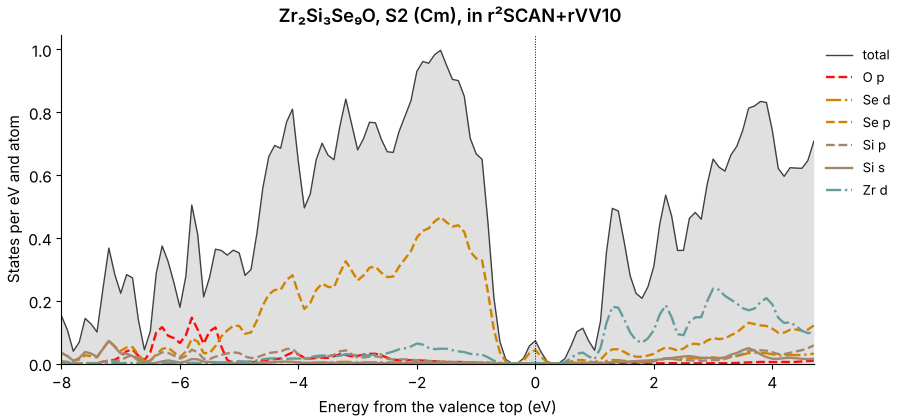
Density of states of S2, smeared by 0.1 eV. The gap on the k-mesh is 0.63 eV. The valence top has most weight on Se p, and the conduction bottom on Zr d. No bands along a path were calculated for this cell of 45 atoms.

S24, an ordered state, has 45 atoms in the cell that was calculated.
Its relaxation, from the learned potential's structure, with the volume in Å³/atom, the pressure in GPa, the largest force in eV/Å and the energy in meV/atom above the last step's:
28.609 +1.24 0.197 +2.87
29.184 +0.95 0.201 +2.16
29.299 +0.04 0.080 +0.12
29.275 0.00 0.042 +0.02
29.270 +0.01 0.008 0.00
Relaxed:
P1; a 3.579, b 14.871, c 25.843, α 106.4, β 93.5, γ 90.0
Zr 0.057 0.143 0.692
Zr 0.561 0.900 0.705
Zr 0.924 0.873 0.397
Zr 0.445 0.655 0.446
Zr 0.777 0.606 0.064
Zr 0.315 0.448 0.154
Si 0.210 0.556 0.913
Si 0.558 0.395 0.689
Si 0.091 0.771 0.772
Si 0.507 0.245 0.575
Si 0.404 0.095 0.352
Si 0.985 0.569 0.534
Si 0.362 0.906 0.258
Si 0.238 0.770 0.974
Si 0.863 0.423 0.262
Se 0.241 0.501 0.987
Se 0.069 0.495 0.711
Se 0.577 0.288 0.736
Se 0.605 0.704 0.803
Se 0.102 0.929 0.794
Se 0.050 0.748 0.680
Se 0.584 0.090 0.754
Se 0.035 0.950 0.642
Se 0.686 0.494 0.859
Se 0.518 0.114 0.604
Se 0.907 0.194 0.358
Se 0.434 0.023 0.419
Se 0.504 0.524 0.577
Se 0.984 0.721 0.533
Se 0.944 0.507 0.443
Se 0.456 0.851 0.469
Se 0.914 0.676 0.375
Se 0.983 0.245 0.519
Se 0.385 0.806 0.310
Se 0.733 0.860 0.964
Se 0.274 0.747 0.058
Se 0.387 0.407 0.315
Se 0.851 0.553 0.233
Se 0.826 0.318 0.178
Se 0.311 0.628 0.142
Se 0.781 0.424 0.076
Se 0.837 0.877 0.200
O 0.216 0.670 0.928
O 0.531 0.341 0.625
O 0.378 0.016 0.293
Zr has 7 Se at 2.64–2.85 Å; Si has 4 Se/O at 1.62–2.31 Å.
By those neighbours, the Zr polyhedra share edges and faces with one another and form chains; the Si polyhedra share corners with one another and form chains. All the bonds between cations and anions together form chains.

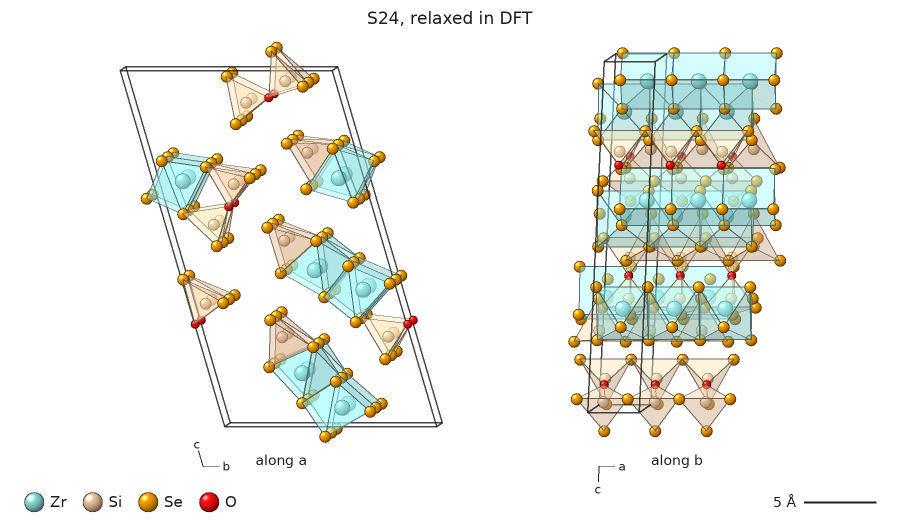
S24, relaxed in DFT, seen along a (left) and along b (right), with its conventional cell outlined. Polyhedra are drawn round Zr and Si.

Volume 29.27 Å³/atom. Energy +11.9 meV/atom above DFT's lowest, where the learned potential had +12.1 above its own lowest of these.
On the final k-mesh, 7×2×1, the largest force is 0.056 eV/Å.
The gap is 0.60 eV, and direct.
The valence top lies at k = (0.000, 0.500, 0.000) in the calculated cell's axes, and is 93% Se p and 5% Zr d. Its inverse masses along x, y and z are 6.67, 0.03 and 0.00 per electron mass.
The conduction bottom lies at k = (0.000, 0.500, 0.000) in the calculated cell's axes, and is 60% Zr d, 24% Se p, 6% Se d and 3% Si s. Its inverse masses along x, y and z are 4.02, 0.06 and 0.14 per electron mass.
The relaxation and the bands in r²SCAN+rVV10 took 7029 s on 16 CPU cores (Intel(R) Xeon(R) Processor @ 2.80GHz).
In our DFT code, on that code's own k-mesh, r²SCAN without rVV10 gives a gap of 0.62 eV and the hybrid with 15.2% exact exchange 1.38 eV. That share is 1/ε∞, with ε∞ = 6.56 from r²SCAN's linear response for S1, since this one's own ε∞ wasn't calculated. Adding the shift gives 1.37 eV.
The density of states per eV and atom, smeared by 0.1 eV, against the energy in eV from the valence top. An orbital's share counts only what lies in the atoms' spheres. Energies with no states are left out. Columns: total, O p, Si s, Si p, Se p, Zr d.
-8.0: 0.14 0.00 0.03 0.01 0.03 0.00
-7.8: 0.06 0.00 0.01 0.00 0.01 0.00
-7.6: 0.14 0.00 0.04 0.00 0.03 0.00
-7.4: 0.14 0.00 0.03 0.00 0.03 0.00
-7.2: 0.31 0.01 0.06 0.01 0.06 0.00
-7.0: 0.23 0.03 0.03 0.01 0.04 0.00
-6.8: 0.26 0.04 0.02 0.03 0.05 0.00
-6.6: 0.06 0.02 0.00 0.01 0.01 0.00
-6.4: 0.31 0.11 0.00 0.03 0.03 0.00
-6.2: 0.32 0.09 0.01 0.03 0.05 0.00
-6.0: 0.20 0.07 0.00 0.02 0.02 0.00
-5.8: 0.46 0.13 0.01 0.04 0.07 0.00
-5.6: 0.25 0.07 0.01 0.02 0.04 0.00
-5.4: 0.38 0.10 0.00 0.03 0.07 0.00
-5.2: 0.30 0.01 0.00 0.03 0.09 0.00
-5.0: 0.35 0.00 0.00 0.03 0.12 0.01
-4.8: 0.36 0.00 0.00 0.02 0.12 0.01
-4.6: 0.51 0.01 0.00 0.03 0.17 0.01
-4.4: 0.65 0.01 0.01 0.03 0.22 0.01
-4.2: 0.81 0.03 0.01 0.05 0.28 0.02
-4.0: 0.58 0.03 0.00 0.03 0.20 0.02
-3.8: 0.57 0.02 0.00 0.02 0.20 0.02
-3.6: 0.68 0.02 0.00 0.02 0.25 0.03
-3.4: 0.71 0.03 0.00 0.03 0.26 0.02
-3.2: 0.85 0.03 0.00 0.04 0.33 0.03
-3.0: 0.70 0.02 0.00 0.02 0.28 0.03
-2.8: 0.71 0.03 0.00 0.02 0.28 0.02
-2.6: 0.74 0.03 0.00 0.02 0.30 0.03
-2.4: 0.75 0.01 0.00 0.01 0.31 0.05
-2.2: 0.77 0.01 0.00 0.01 0.33 0.05
-2.0: 1.00 0.01 0.00 0.01 0.43 0.07
-1.8: 0.97 0.01 0.00 0.01 0.44 0.05
-1.6: 0.97 0.01 0.00 0.01 0.45 0.05
-1.4: 0.88 0.01 0.00 0.00 0.43 0.04
-1.2: 0.85 0.01 0.00 0.00 0.42 0.04
-1.0: 0.65 0.00 0.00 0.00 0.33 0.03
-0.8: 0.35 0.00 0.00 0.00 0.18 0.01
-0.6: 0.04 0.00 0.00 0.00 0.02 0.00
-0.2: 0.02 0.00 0.00 0.00 0.01 0.00
0.0: 0.07 0.00 0.00 0.00 0.04 0.00
0.2: 0.01 0.00 0.00 0.00 0.00 0.00
0.4: 0.01 0.00 0.00 0.00 0.00 0.00
0.6: 0.07 0.00 0.00 0.00 0.01 0.02
0.8: 0.10 0.00 0.00 0.00 0.01 0.03
1.0: 0.06 0.00 0.00 0.00 0.01 0.02
1.2: 0.42 0.00 0.00 0.00 0.04 0.15
1.4: 0.44 0.00 0.01 0.00 0.04 0.16
1.6: 0.28 0.00 0.01 0.00 0.03 0.10
1.8: 0.20 0.00 0.01 0.00 0.02 0.06
2.0: 0.34 0.00 0.01 0.01 0.03 0.12
2.2: 0.51 0.00 0.01 0.02 0.05 0.17
2.4: 0.36 0.00 0.02 0.01 0.04 0.09
2.6: 0.46 0.00 0.02 0.01 0.06 0.14
2.8: 0.53 0.00 0.02 0.01 0.07 0.17
3.0: 0.62 0.00 0.02 0.01 0.08 0.23
3.2: 0.61 0.00 0.02 0.01 0.08 0.22
3.4: 0.72 0.00 0.04 0.03 0.11 0.19
3.6: 0.82 0.00 0.05 0.04 0.13 0.17
3.8: 0.86 0.00 0.03 0.04 0.12 0.20
4.0: 0.70 0.00 0.02 0.03 0.11 0.17
4.2: 0.62 0.01 0.02 0.03 0.10 0.13
4.4: 0.59 0.01 0.01 0.04 0.10 0.11
4.6: 0.69 0.01 0.01 0.05 0.11 0.10

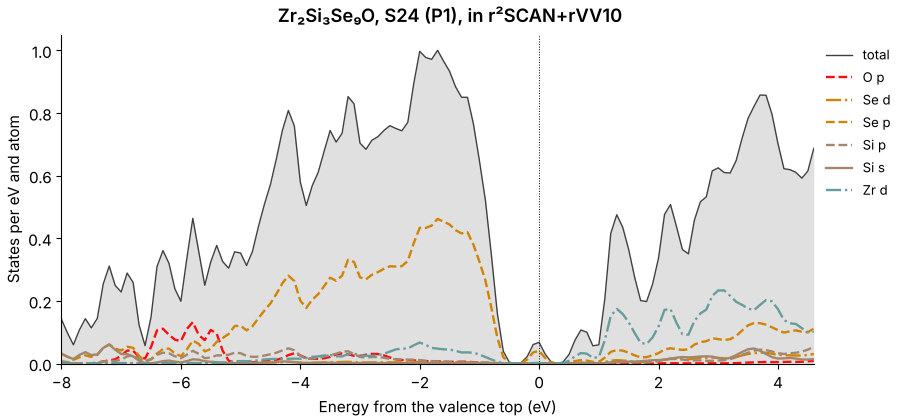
Density of states of S24, smeared by 0.1 eV. The gap on the k-mesh is 0.60 eV. The valence top has most weight on Se p, and the conduction bottom on Zr d. No bands along a path were calculated for this cell of 45 atoms.

S3, an ordered state, has 45 atoms in the cell that was calculated.
Its relaxation, from the learned potential's structure, with the volume in Å³/atom, the pressure in GPa, the largest force in eV/Å and the energy in meV/atom above the last step's:
25.893 +1.38 0.200 +2.90
26.414 +1.01 0.199 +2.11
26.474 +0.07 0.052 +0.07
26.464 0.00 0.013 0.00
Relaxed:
P1; a 3.583, b 15.144, c 22.196, α 91.9, β 94.6, γ 96.8
Zr 0.648 0.355 0.920
Zr 0.192 0.284 0.083
Zr 0.291 0.026 0.541
Zr 0.736 0.822 0.637
Zr 0.994 0.773 0.196
Zr 0.489 0.631 0.331
Si 0.383 0.715 0.030
Si 0.102 0.426 0.758
Si 0.778 0.327 0.212
Si 0.008 0.220 0.775
Si 0.857 0.240 0.458
Si 0.259 0.747 0.757
Si 0.728 0.065 0.375
Si 0.501 0.920 0.061
Si 0.045 0.613 0.461
Se 0.407 0.668 0.126
Se 0.608 0.486 0.709
Se 0.171 0.463 0.859
Se 0.769 0.709 0.816
Se 0.781 0.414 0.131
Se 0.685 0.194 0.158
Se 0.219 0.419 0.000
Se 0.621 0.220 0.004
Se 0.827 0.654 0.978
Se 0.060 0.224 0.877
Se 0.402 0.334 0.455
Se 0.865 0.168 0.547
Se 0.570 0.598 0.526
Se 0.316 0.889 0.728
Se 0.180 0.684 0.661
Se 0.824 0.005 0.628
Se 0.203 0.841 0.550
Se 0.449 0.140 0.738
Se 0.716 0.966 0.450
Se 0.028 0.004 0.032
Se 0.543 0.905 0.163
Se 0.320 0.345 0.277
Se 0.078 0.734 0.404
Se 0.955 0.512 0.382
Se 0.551 0.799 0.284
Se 0.932 0.603 0.244
Se 0.185 0.041 0.311
O 0.435 0.823 0.026
O 0.043 0.318 0.747
O 0.792 0.168 0.401
Zr has 7 Se at 2.64–2.85 Å; Si has 4 Se/O at 1.62–2.32 Å.
By those neighbours, the Zr polyhedra share edges and faces with one another and form chains; the Si polyhedra share corners with one another and form chains. All the bonds between cations and anions together form chains.

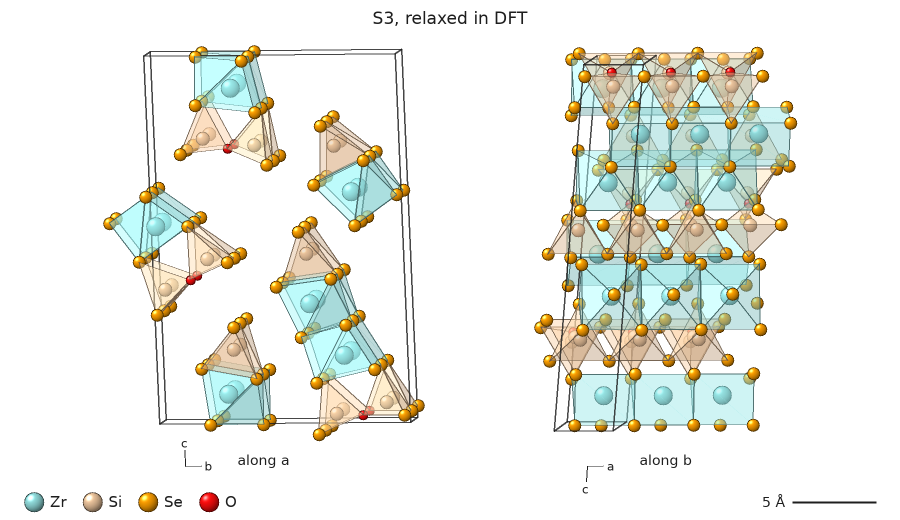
S3, relaxed in DFT, seen along a (left) and along b (right), with its conventional cell outlined. Polyhedra are drawn round Zr and Si.

Volume 26.46 Å³/atom. Energy +3.4 meV/atom above DFT's lowest, where the learned potential had +3.0 above its own lowest of these.
On the final k-mesh, 7×2×1, the largest force is 0.054 eV/Å.
The gap is 0.62 eV, and direct to within 0.005 eV.
The valence top lies at k = (0.000, 0.000, 0.000) in the calculated cell's axes, and is 92% Se p and 5% Zr d. Its inverse masses along x, y and z are 6.52, 0.01 and 0.00 per electron mass.
The conduction bottom lies at k = (0.000, 0.500, 0.000) in the calculated cell's axes, and is 60% Zr d, 24% Se p, 6% Se d and 4% Si s. Its inverse masses along x, y and z are 3.92, 0.47 and -0.23 per electron mass.
The relaxation and the bands in r²SCAN+rVV10 took 3319 s on 16 CPU cores (AMD EPYC).
In our DFT code, on that code's own k-mesh, r²SCAN without rVV10 gives a gap of 0.67 eV and the hybrid with 15.2% exact exchange 1.44 eV. That share is 1/ε∞, with ε∞ = 6.56 from r²SCAN's linear response for S1, since this one's own ε∞ wasn't calculated. Adding the shift gives 1.38 eV.
The density of states per eV and atom, smeared by 0.1 eV, against the energy in eV from the valence top. An orbital's share counts only what lies in the atoms' spheres. Energies with no states are left out. Columns: total, O p, Si s, Si p, Se p, Zr d.
-8.0: 0.14 0.00 0.03 0.01 0.03 0.00
-7.8: 0.08 0.00 0.02 0.00 0.02 0.00
-7.6: 0.14 0.00 0.04 0.00 0.03 0.00
-7.4: 0.13 0.00 0.03 0.00 0.02 0.00
-7.2: 0.29 0.01 0.06 0.01 0.06 0.00
-7.0: 0.22 0.02 0.03 0.01 0.04 0.00
-6.8: 0.29 0.05 0.03 0.03 0.05 0.00
-6.6: 0.06 0.01 0.00 0.01 0.01 0.00
-6.4: 0.24 0.08 0.00 0.02 0.02 0.00
-6.2: 0.33 0.09 0.01 0.03 0.05 0.00
-6.0: 0.20 0.07 0.00 0.02 0.02 0.00
-5.8: 0.45 0.14 0.01 0.04 0.07 0.00
-5.6: 0.26 0.07 0.01 0.02 0.04 0.00
-5.4: 0.44 0.12 0.01 0.03 0.08 0.00
-5.2: 0.30 0.02 0.00 0.03 0.09 0.00
-5.0: 0.37 0.00 0.00 0.03 0.13 0.01
-4.8: 0.38 0.00 0.00 0.02 0.13 0.01
-4.6: 0.52 0.01 0.00 0.03 0.17 0.01
-4.4: 0.58 0.01 0.00 0.03 0.20 0.01
-4.2: 0.81 0.03 0.01 0.05 0.28 0.02
-4.0: 0.64 0.03 0.00 0.03 0.22 0.02
-3.8: 0.57 0.02 0.00 0.02 0.20 0.02
-3.6: 0.62 0.02 0.00 0.02 0.22 0.02
-3.4: 0.71 0.02 0.00 0.03 0.27 0.02
-3.2: 0.77 0.03 0.00 0.04 0.30 0.03
-3.0: 0.73 0.03 0.00 0.02 0.29 0.03
-2.8: 0.76 0.03 0.00 0.02 0.30 0.03
-2.6: 0.75 0.03 0.00 0.02 0.30 0.03
-2.4: 0.71 0.02 0.00 0.01 0.29 0.04
-2.2: 0.76 0.01 0.00 0.01 0.32 0.05
-2.0: 0.94 0.01 0.00 0.01 0.41 0.06
-1.8: 0.99 0.01 0.00 0.01 0.45 0.05
-1.6: 0.99 0.01 0.00 0.01 0.46 0.04
-1.4: 0.96 0.00 0.00 0.01 0.46 0.05
-1.2: 0.75 0.00 0.00 0.00 0.37 0.03
-1.0: 0.67 0.00 0.00 0.00 0.33 0.03
-0.8: 0.43 0.00 0.00 0.00 0.22 0.02
-0.6: 0.10 0.00 0.00 0.00 0.05 0.01
-0.2: 0.02 0.00 0.00 0.00 0.01 0.00
0.0: 0.07 0.00 0.00 0.00 0.04 0.00
0.2: 0.01 0.00 0.00 0.00 0.00 0.00
0.6: 0.05 0.00 0.00 0.00 0.01 0.02
0.8: 0.11 0.00 0.00 0.00 0.01 0.03
1.0: 0.05 0.00 0.00 0.00 0.01 0.02
1.2: 0.33 0.00 0.00 0.00 0.03 0.12
1.4: 0.45 0.00 0.01 0.00 0.04 0.16
1.6: 0.34 0.00 0.01 0.00 0.03 0.12
1.8: 0.19 0.00 0.01 0.00 0.02 0.06
2.0: 0.31 0.00 0.01 0.01 0.03 0.11
2.2: 0.53 0.00 0.02 0.02 0.06 0.17
2.4: 0.41 0.00 0.02 0.01 0.05 0.11
2.6: 0.40 0.00 0.02 0.01 0.05 0.12
2.8: 0.48 0.00 0.02 0.01 0.06 0.16
3.0: 0.68 0.00 0.02 0.01 0.09 0.25
3.2: 0.66 0.00 0.02 0.01 0.08 0.23
3.4: 0.59 0.00 0.03 0.02 0.09 0.16
3.6: 0.80 0.00 0.05 0.04 0.13 0.17
3.8: 0.85 0.01 0.03 0.05 0.12 0.19
4.0: 0.69 0.00 0.02 0.03 0.11 0.18
4.2: 0.61 0.01 0.02 0.03 0.10 0.13
4.4: 0.66 0.01 0.02 0.04 0.12 0.13
4.6: 0.59 0.01 0.01 0.04 0.10 0.09
4.8: 0.78 0.01 0.02 0.06 0.13 0.11

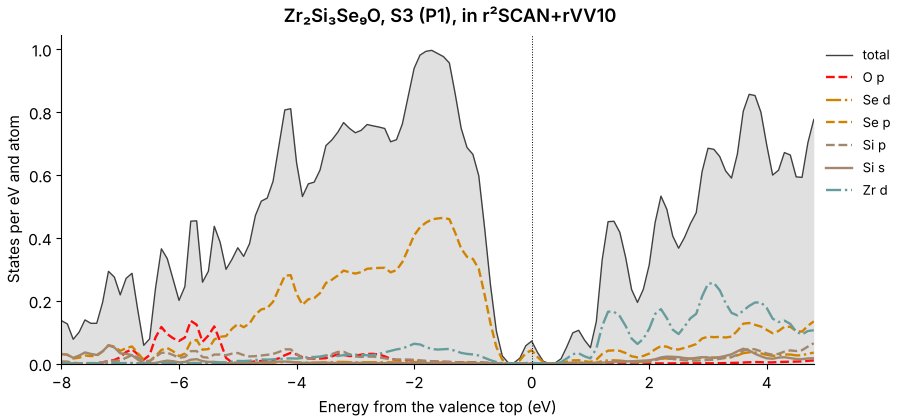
Density of states of S3, smeared by 0.1 eV. The gap on the k-mesh is 0.62 eV. The valence top has most weight on Se p, and the conduction bottom on Zr d. No bands along a path were calculated for this cell of 45 atoms.

S317, an ordered state, has 15 atoms in the cell that was calculated.
Its relaxation, from the learned potential's structure, with the volume in Å³/atom, the pressure in GPa, the largest force in eV/Å and the energy in meV/atom above the last step's:
23.665 +1.43 0.165 +2.49
24.141 +0.90 0.169 +1.20
24.318 +0.02 0.024 +0.02
24.323 +0.02 0.007 0.00
Relaxed:
Cm; a 14.168, b 3.583, c 14.432, α 90.0, β 95.2, γ 90.0
Zr 2a 0.122 0.500 0.365
Zr 2a 0.417 0.000 0.784
Si 2a 0.066 0.000 0.959
Si 2a 0.010 0.000 0.548
Si 2a 0.210 0.000 0.132
Se 2a 0.309 0.500 0.162
Se 2a 0.303 0.500 0.841
Se 2a 0.073 0.000 0.806
Se 2a 0.082 0.000 0.215
Se 2a 0.471 0.500 0.395
Se 2a 0.115 0.500 0.574
Se 2a 0.384 0.500 0.636
Se 2a 0.247 0.000 0.419
Se 2a 0.470 0.000 0.990
O 2a 0.168 0.000 0.021
Zr has 7 Se at 2.59–3.02 Å; Si has 4 Se/O at 1.62–2.34 Å.
By those neighbours, the Zr polyhedra share faces with one another and form chains; the Si polyhedra share corners with one another and form chains. All the bonds between cations and anions together form sheets.

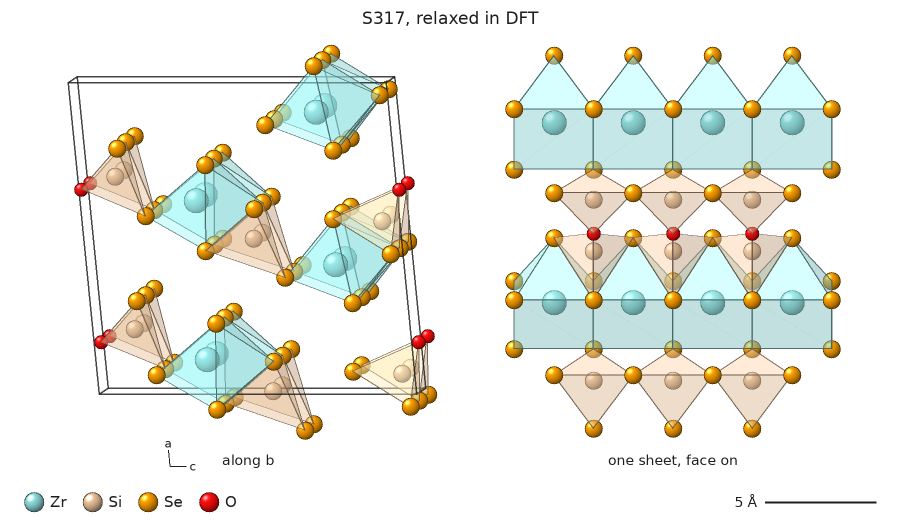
S317, relaxed in DFT, seen along b (left) and as one sheet, face on (right), with its conventional cell outlined. Polyhedra are drawn round Zr and Si.

Volume 24.32 Å³/atom. Energy +32.2 meV/atom above DFT's lowest, where the learned potential had +37.3 above its own lowest of these.
On the final k-mesh, 7×4×2, the largest force is 0.018 eV/Å.
The gap is 1.16 eV, and the smallest direct one 1.17 eV.
The valence top lies at Γ, and is 91% Se p and 5% Zr d. Its inverse masses along x, y and z are 0.71, 4.20 and 0.10 per electron mass.
The conduction bottom lies at A, and is 62% Zr d, 18% Se p, 8% Si s and 5% Se d. Its inverse masses along x, y and z are 0.35, 2.11 and 0.38 per electron mass.
The relaxation and the bands in r²SCAN+rVV10 took 801 s on 16 CPU cores (AMD EPYC).
In our DFT code, on that code's own k-mesh, r²SCAN without rVV10 gives a gap of 1.18 eV and the hybrid with 15.2% exact exchange 1.99 eV. That share is 1/ε∞, with ε∞ = 6.56 from r²SCAN's linear response for S1, since this one's own ε∞ wasn't calculated. Adding the shift gives 1.97 eV.
The bands nearest the valence top, in eV from it:
Γ: -1.19 -1.18 -0.92 -0.80 -0.55 -0.52 -0.16 0.00 1.19 1.37 1.64 1.83 1.87 2.39 2.52 2.94
C: -2.15 -2.06 -1.89 -1.66 -1.50 -1.45 -0.47 -0.39 1.62 1.85 2.53 2.90 2.92 2.95 3.26 3.44
C_2: -2.15 -2.06 -1.89 -1.66 -1.50 -1.45 -0.47 -0.39 1.62 1.85 2.53 2.90 2.92 2.95 3.26 3.44
Y_2: -1.53 -1.29 -1.17 -0.88 -0.87 -0.38 -0.38 -0.23 1.25 1.63 1.80 1.92 2.05 2.34 2.48 2.94
M_2: -1.50 -1.24 -1.17 -0.88 -0.77 -0.46 -0.37 -0.24 1.25 1.58 1.72 2.00 2.10 2.26 2.54 2.94
D: -2.16 -2.12 -1.88 -1.68 -1.50 -1.47 -0.51 -0.38 1.63 1.87 2.52 2.76 2.93 3.04 3.18 3.33
D_2: -2.16 -2.12 -1.88 -1.68 -1.50 -1.47 -0.51 -0.38 1.63 1.87 2.52 2.76 2.93 3.04 3.18 3.33
A: -1.20 -1.05 -0.92 -0.84 -0.74 -0.50 -0.14 -0.01 1.16 1.36 1.65 1.79 2.01 2.28 2.60 2.92
L_2: -2.15 -2.08 -1.93 -1.73 -1.57 -1.45 -0.48 -0.35 1.60 1.87 2.57 2.72 2.98 3.09 3.14 3.36
V_2: -2.21 -2.01 -1.91 -1.74 -1.57 -1.44 -0.44 -0.36 1.59 1.86 2.66 2.70 2.86 3.15 3.27 3.34
0.25 of the way from Γ to C: -1.49 -1.24 -1.07 -1.00 -0.91 -0.57 -0.54 -0.29 1.42 1.63 2.17 2.35 2.71 2.75 2.97 3.17
0.5 of the way from Γ to C: -1.83 -1.63 -1.61 -1.35 -1.21 -1.00 -0.66 -0.27 1.75 2.02 2.21 2.30 2.79 2.84 3.27 3.47
0.75 of the way from Γ to C: -2.12 -1.89 -1.86 -1.71 -1.58 -1.39 -0.47 -0.26 1.64 1.88 2.73 2.76 2.90 2.99 3.11 3.26
0.25 of the way from C_2 to Y_2: -2.00 -1.90 -1.81 -1.55 -1.36 -1.22 -0.61 -0.52 1.67 2.01 2.53 2.78 2.91 3.18 3.29 3.33
0.5 of the way from C_2 to Y_2: -1.90 -1.78 -1.66 -1.48 -1.16 -1.00 -0.59 -0.44 1.79 2.09 2.21 2.43 3.06 3.21 3.34 3.44
0.75 of the way from C_2 to Y_2: -1.54 -1.40 -1.29 -1.15 -0.96 -0.85 -0.63 -0.30 1.57 1.89 2.11 2.33 2.70 2.85 2.95 3.17
0.25 of the way from Y_2 to Γ: -1.48 -1.26 -1.17 -0.90 -0.88 -0.38 -0.35 -0.20 1.24 1.60 1.80 1.89 2.02 2.34 2.50 2.94
0.5 of the way from Y_2 to Γ: -1.26 -1.19 -1.18 -0.90 -0.86 -0.41 -0.27 -0.11 1.22 1.51 1.76 1.84 1.97 2.36 2.51 2.94
0.75 of the way from Y_2 to Γ: -1.19 -1.17 -0.95 -0.92 -0.67 -0.47 -0.19 -0.03 1.20 1.42 1.69 1.83 1.90 2.38 2.52 2.94
0.25 of the way from Γ to M_2: -1.19 -1.15 -0.94 -0.92 -0.67 -0.51 -0.19 -0.03 1.19 1.43 1.68 1.84 1.92 2.35 2.55 2.94
0.5 of the way from Γ to M_2: -1.29 -1.18 -1.02 -0.90 -0.88 -0.51 -0.26 -0.11 1.21 1.52 1.72 1.90 1.99 2.30 2.57 2.94
0.75 of the way from Γ to M_2: -1.46 -1.17 -1.17 -0.88 -0.82 -0.49 -0.34 -0.20 1.24 1.57 1.73 1.98 2.06 2.27 2.55 2.94
0.25 of the way from M_2 to D: -1.57 -1.47 -1.23 -1.14 -0.99 -0.88 -0.55 -0.35 1.53 1.88 2.16 2.34 2.59 2.88 3.07 3.23
0.5 of the way from M_2 to D: -1.90 -1.74 -1.67 -1.45 -1.11 -1.09 -0.56 -0.44 1.76 2.09 2.24 2.44 2.97 3.21 3.32 3.43
0.75 of the way from M_2 to D: -2.03 -1.95 -1.77 -1.55 -1.34 -1.25 -0.63 -0.51 1.72 1.95 2.47 2.76 2.91 3.20 3.26 3.40
0.25 of the way from D_2 to A: -2.10 -1.91 -1.84 -1.72 -1.58 -1.38 -0.45 -0.28 1.63 1.86 2.69 2.77 2.89 3.00 3.09 3.23
0.5 of the way from D_2 to A: -1.87 -1.65 -1.58 -1.36 -1.19 -1.00 -0.59 -0.34 1.72 2.01 2.18 2.36 2.79 2.82 3.27 3.40
0.75 of the way from D_2 to A: -1.57 -1.21 -1.16 -0.93 -0.86 -0.68 -0.47 -0.35 1.41 1.59 2.15 2.45 2.60 2.83 3.09 3.11
0.25 of the way from A to Γ: -1.20 -1.08 -0.92 -0.83 -0.71 -0.50 -0.15 -0.01 1.16 1.36 1.65 1.79 2.00 2.30 2.59 2.92
0.5 of the way from A to Γ: -1.20 -1.13 -0.92 -0.82 -0.63 -0.51 -0.15 0.00 1.18 1.36 1.65 1.79 1.95 2.34 2.57 2.93
0.75 of the way from A to Γ: -1.19 -1.17 -0.92 -0.81 -0.57 -0.52 -0.15 0.00 1.19 1.37 1.65 1.81 1.91 2.37 2.54 2.93
0.25 of the way from L_2 to Γ: -2.08 -1.94 -1.73 -1.67 -1.50 -1.36 -0.52 -0.35 1.66 1.91 2.62 2.79 2.92 3.07 3.18 3.29
0.5 of the way from L_2 to Γ: -1.83 -1.66 -1.57 -1.34 -1.14 -0.95 -0.64 -0.34 1.74 2.00 2.22 2.32 2.80 2.89 3.29 3.43
0.75 of the way from L_2 to Γ: -1.51 -1.22 -1.08 -0.99 -0.86 -0.57 -0.52 -0.31 1.41 1.62 2.16 2.36 2.66 2.72 2.98 3.09
0.25 of the way from Γ to V_2: -1.49 -1.23 -1.06 -1.00 -0.87 -0.57 -0.51 -0.30 1.41 1.62 2.17 2.34 2.67 2.71 2.96 3.10
0.5 of the way from Γ to V_2: -1.83 -1.63 -1.58 -1.32 -1.15 -0.94 -0.69 -0.30 1.75 2.01 2.23 2.28 2.81 2.90 3.30 3.49
0.75 of the way from Γ to V_2: -2.05 -1.91 -1.75 -1.64 -1.50 -1.36 -0.55 -0.32 1.68 1.90 2.68 2.77 2.90 3.02 3.16 3.29
The density of states per eV and atom, smeared by 0.1 eV, against the energy in eV from the valence top. An orbital's share counts only what lies in the atoms' spheres. Energies with no states are left out. Columns: total, O p, Si s, Si p, Se p, Zr d.
-8.0: 0.08 0.00 0.02 0.00 0.02 0.00
-7.8: 0.13 0.00 0.03 0.00 0.02 0.00
-7.6: 0.07 0.00 0.02 0.00 0.01 0.00
-7.4: 0.29 0.01 0.06 0.01 0.06 0.00
-7.2: 0.18 0.01 0.03 0.01 0.04 0.00
-7.0: 0.18 0.03 0.01 0.02 0.04 0.00
-6.8: 0.19 0.03 0.03 0.01 0.03 0.00
-6.6: 0.10 0.02 0.01 0.00 0.01 0.00
-6.4: 0.30 0.09 0.01 0.03 0.04 0.00
-6.2: 0.40 0.10 0.01 0.04 0.07 0.00
-6.0: 0.42 0.12 0.01 0.04 0.07 0.00
-5.8: 0.24 0.09 0.00 0.02 0.03 0.00
-5.6: 0.13 0.04 0.00 0.01 0.02 0.00
-5.4: 0.38 0.08 0.01 0.04 0.08 0.00
-5.2: 0.28 0.02 0.00 0.03 0.08 0.00
-5.0: 0.16 0.00 0.00 0.01 0.05 0.00
-4.8: 0.63 0.02 0.00 0.05 0.20 0.01
-4.6: 0.49 0.02 0.00 0.03 0.16 0.01
-4.4: 0.56 0.02 0.00 0.04 0.19 0.01
-4.2: 0.69 0.02 0.00 0.04 0.24 0.01
-4.0: 0.53 0.02 0.00 0.02 0.18 0.01
-3.8: 0.58 0.04 0.00 0.02 0.20 0.01
-3.6: 0.49 0.04 0.00 0.01 0.18 0.01
-3.4: 0.73 0.03 0.00 0.04 0.28 0.02
-3.2: 0.82 0.02 0.00 0.03 0.32 0.02
-3.0: 0.61 0.02 0.00 0.02 0.24 0.02
-2.8: 0.74 0.02 0.00 0.02 0.30 0.03
-2.6: 0.83 0.02 0.00 0.02 0.34 0.04
-2.4: 0.82 0.01 0.00 0.01 0.34 0.04
-2.2: 0.83 0.01 0.00 0.01 0.35 0.05
-2.0: 0.75 0.01 0.00 0.01 0.32 0.05
-1.8: 0.87 0.00 0.00 0.01 0.38 0.07
-1.6: 0.93 0.01 0.00 0.01 0.42 0.07
-1.4: 0.67 0.01 0.00 0.00 0.31 0.03
-1.2: 0.64 0.00 0.00 0.00 0.30 0.04
-1.0: 0.48 0.00 0.00 0.00 0.22 0.03
-0.8: 0.34 0.00 0.00 0.00 0.16 0.02
-0.6: 0.53 0.00 0.00 0.01 0.25 0.02
-0.4: 0.61 0.00 0.00 0.01 0.31 0.02
-0.2: 0.25 0.00 0.00 0.00 0.13 0.01
0.0: 0.05 0.00 0.00 0.00 0.03 0.00
1.0: 0.01 0.00 0.00 0.00 0.00 0.00
1.2: 0.08 0.00 0.00 0.00 0.01 0.03
1.4: 0.14 0.00 0.00 0.00 0.01 0.05
1.6: 0.45 0.00 0.01 0.01 0.04 0.15
1.8: 0.52 0.00 0.02 0.01 0.05 0.15
2.0: 0.37 0.00 0.02 0.01 0.04 0.10
2.2: 0.44 0.00 0.01 0.01 0.05 0.14
2.4: 0.41 0.00 0.01 0.01 0.04 0.14
2.6: 0.42 0.00 0.02 0.01 0.05 0.12
2.8: 0.57 0.00 0.02 0.02 0.07 0.15
3.0: 0.81 0.00 0.03 0.03 0.11 0.23
3.2: 0.92 0.00 0.03 0.03 0.13 0.26
3.4: 0.88 0.00 0.04 0.03 0.14 0.25
3.6: 0.81 0.00 0.04 0.03 0.13 0.23
3.8: 0.55 0.00 0.02 0.03 0.09 0.13
4.0: 0.61 0.00 0.02 0.04 0.09 0.12
4.2: 0.67 0.00 0.01 0.05 0.10 0.12
4.4: 0.69 0.01 0.01 0.05 0.11 0.12
4.6: 0.53 0.01 0.01 0.04 0.09 0.09
4.8: 0.56 0.01 0.01 0.04 0.09 0.09
5.0: 0.73 0.01 0.01 0.06 0.12 0.11
5.2: 0.52 0.01 0.01 0.05 0.08 0.07

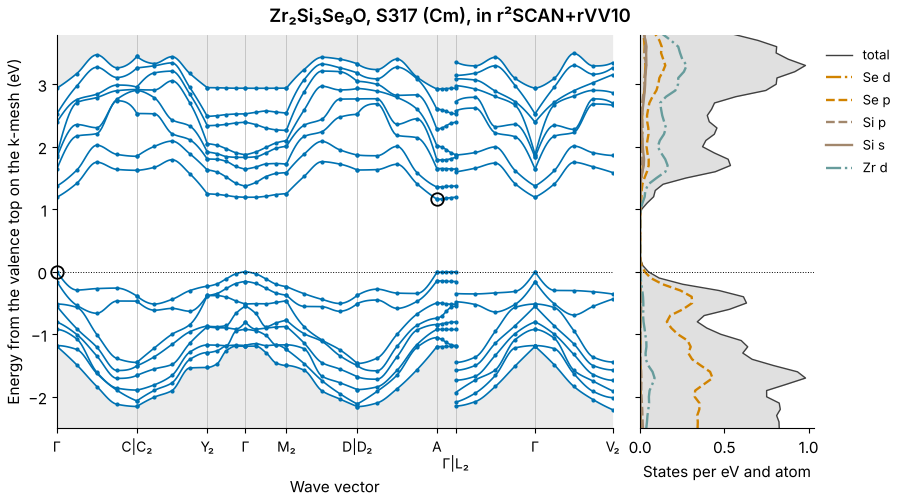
Bands and density of states of S317, in its cell of 15 atoms. The gap is 1.16 eV and indirect. The valence top lies at Γ with most weight on Se p, and the conduction bottom at A with most on Zr d. Dots are calculated levels and lines join them in order of energy; only 16 bands round the valence top were kept, and any others lie in the grey areas. Rings mark the band edges.

S4, an ordered state, has 30 atoms in the cell that was calculated.
Its relaxation, from the learned potential's structure, with the volume in Å³/atom, the pressure in GPa, the largest force in eV/Å and the energy in meV/atom above the last step's:
25.857 +1.37 0.197 +2.84
26.378 +0.99 0.205 +2.09
26.396 +0.02 0.059 +0.11
26.380 +0.01 0.015 0.00
Relaxed:
Cm; a 29.581, b 3.582, c 15.275, α 90.0, β 102.1, γ 90.0
Zr 2a 0.599 0.000 0.260
Zr 2a 0.568 0.500 0.009
Zr 2a 0.845 0.000 0.638
Zr 2a 0.802 0.500 0.386
Si 2a 0.890 0.500 0.889
Si 2a 0.529 0.500 0.437
Si 2a 0.597 0.000 0.838
Si 2a 0.636 0.500 0.513
Si 2a 0.782 0.500 0.828
Si 2a 0.819 0.000 0.205
Se 2a 0.903 0.500 0.747
Se 2a 0.987 0.500 0.471
Se 2a 0.530 0.500 0.289
Se 2a 0.826 0.500 0.114
Se 2a 0.531 0.000 0.101
Se 2a 0.526 0.000 0.874
Se 2a 0.635 0.500 0.166
Se 2a 0.638 0.000 0.980
Se 2a 0.925 0.000 0.971
Se 2a 0.654 0.500 0.375
Se 2a 0.742 0.000 0.868
Se 2a 0.779 0.500 0.679
Se 2a 0.609 0.500 0.751
Se 2a 0.753 0.000 0.259
Se 2a 0.868 0.000 0.341
Se 2a 0.772 0.000 0.488
Se 2a 0.875 0.500 0.536
Se 2a 0.669 0.000 0.596
O 2a 0.835 0.500 0.887
O 2a 0.580 0.500 0.501
Zr has 7 Se at 2.65–2.84 Å; Si has 4 Se/O at 1.62–2.31 Å.
By those neighbours, the Zr polyhedra share edges and faces with one another and form chains; the Si polyhedra share corners with one another and form chains. All the bonds between cations and anions together form chains.

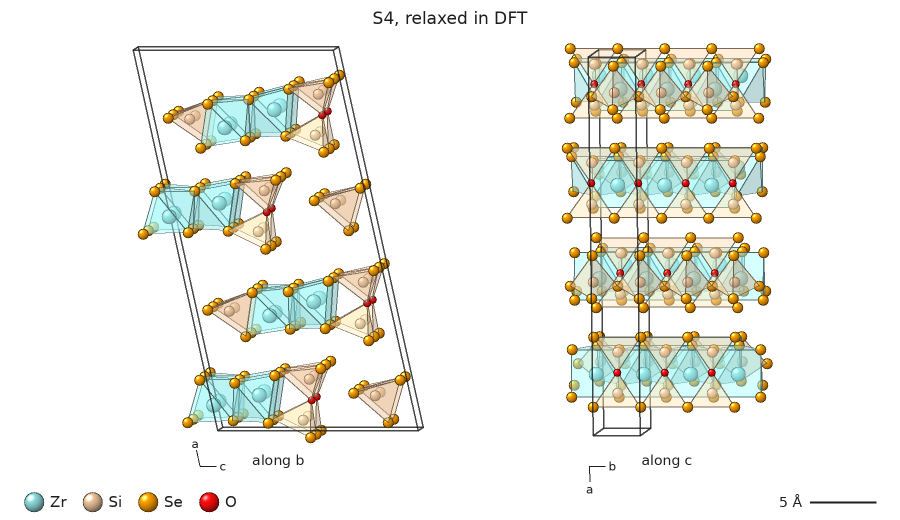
S4, relaxed in DFT, seen along b (left) and along c (right), with its conventional cell outlined. Polyhedra are drawn round Zr and Si.

Volume 26.38 Å³/atom. Energy +3.9 meV/atom above DFT's lowest, where the learned potential had +4.2 above its own lowest of these.
On the final k-mesh, 7×2×2, the largest force is 0.060 eV/Å.
The gap is 0.65 eV, and direct to within 0.005 eV.
The valence top lies at Γ, and is 92% Se p and 5% Zr d. Its inverse masses along x, y and z are 6.55, 0.00 and 0.00 per electron mass.
The conduction bottom lies at M_2, and is 59% Zr d, 22% Se p, 5% Se d, 5% Si s and 3% Se s. Its inverse masses along x, y and z are 4.03, 0.06 and 0.06 per electron mass.
The relaxation and the bands in r²SCAN+rVV10 took 2689 s on 16 CPU cores (Intel(R) Xeon(R) Processor).
In our DFT code, on that code's own k-mesh, r²SCAN without rVV10 gives a gap of 0.70 eV and the hybrid with 15.2% exact exchange 1.46 eV. That share is 1/ε∞, with ε∞ = 6.56 from r²SCAN's linear response for S1, since this one's own ε∞ wasn't calculated. Adding the shift gives 1.41 eV.
The bands nearest the valence top, in eV from it:
Γ: -1.17 -1.15 -0.98 -0.93 -0.93 -0.71 -0.05 0.00 0.69 0.70 0.80 0.83 1.69 1.74 1.87 2.02
C: -1.44 -1.37 -1.33 -1.30 -1.25 -1.22 -1.19 -1.11 1.20 1.21 1.26 1.31 2.27 2.38 2.46 2.58
C_2: -1.44 -1.37 -1.33 -1.30 -1.25 -1.22 -1.19 -1.11 1.20 1.21 1.26 1.31 2.27 2.38 2.46 2.58
Y_2: -1.16 -1.10 -0.97 -0.94 -0.90 -0.72 -0.05 0.00 0.67 0.71 0.80 0.85 1.69 1.73 1.91 1.98
M_2: -1.18 -1.17 -0.99 -0.96 -0.93 -0.92 -0.06 0.00 0.65 0.73 0.82 0.85 1.75 1.81 1.89 1.96
D: -1.42 -1.39 -1.32 -1.30 -1.27 -1.23 -1.20 -1.12 1.20 1.23 1.25 1.36 2.24 2.38 2.48 2.56
D_2: -1.42 -1.39 -1.32 -1.30 -1.27 -1.23 -1.20 -1.12 1.20 1.23 1.25 1.36 2.24 2.38 2.48 2.56
A: -1.17 -1.16 -1.06 -0.99 -0.97 -0.92 -0.06 0.00 0.65 0.72 0.81 0.86 1.74 1.77 1.94 1.97
L_2: -1.42 -1.39 -1.32 -1.31 -1.26 -1.23 -1.21 -1.12 1.20 1.23 1.24 1.36 2.24 2.38 2.49 2.55
V_2: -1.45 -1.37 -1.33 -1.27 -1.26 -1.23 -1.20 -1.11 1.20 1.21 1.25 1.31 2.27 2.38 2.44 2.60
0.5 of the way from Γ to C: -1.43 -1.32 -1.31 -1.27 -1.15 -1.08 -0.96 -0.82 1.50 1.53 1.70 1.77 2.02 2.04 2.11 2.13
0.5 of the way from C_2 to Y_2: -1.39 -1.34 -1.32 -1.31 -1.12 -1.07 -0.94 -0.81 1.51 1.53 1.71 1.78 2.00 2.04 2.07 2.08
0.5 of the way from Y_2 to Γ: -1.16 -1.15 -0.97 -0.93 -0.91 -0.71 -0.05 0.00 0.68 0.70 0.80 0.84 1.69 1.73 1.89 2.00
0.5 of the way from Γ to M_2: -1.17 -1.16 -0.97 -0.96 -0.93 -0.83 -0.06 0.00 0.66 0.73 0.80 0.85 1.73 1.76 1.88 1.99
0.5 of the way from M_2 to D: -1.39 -1.34 -1.24 -1.20 -1.15 -1.02 -0.93 -0.81 1.49 1.50 1.71 1.79 1.99 2.05 2.06 2.09
0.5 of the way from D_2 to A: -1.50 -1.26 -1.26 -1.18 -1.15 -1.03 -0.95 -0.81 1.46 1.53 1.70 1.77 2.00 2.05 2.11 2.11
0.5 of the way from A to Γ: -1.17 -1.16 -0.99 -0.97 -0.93 -0.83 -0.06 0.00 0.66 0.72 0.80 0.85 1.72 1.75 1.90 2.00
0.5 of the way from L_2 to Γ: -1.45 -1.32 -1.27 -1.22 -1.14 -1.05 -0.95 -0.82 1.49 1.53 1.71 1.78 2.00 2.04 2.09 2.10
0.5 of the way from Γ to V_2: -1.42 -1.32 -1.31 -1.27 -1.14 -1.07 -0.95 -0.82 1.51 1.53 1.71 1.77 2.00 2.03 2.09 2.12
The density of states per eV and atom, smeared by 0.1 eV, against the energy in eV from the valence top. An orbital's share counts only what lies in the atoms' spheres. Energies with no states are left out. Columns: total, O p, Si s, Si p, Se p, Zr d.
-8.0: 0.15 0.00 0.03 0.01 0.03 0.00
-7.8: 0.03 0.00 0.01 0.00 0.01 0.00
-7.6: 0.14 0.00 0.03 0.00 0.03 0.00
-7.4: 0.12 0.00 0.03 0.00 0.02 0.00
-7.2: 0.36 0.01 0.07 0.01 0.07 0.00
-7.0: 0.23 0.02 0.03 0.01 0.04 0.00
-6.8: 0.27 0.04 0.02 0.03 0.05 0.00
-6.6: 0.06 0.02 0.00 0.01 0.01 0.00
-6.4: 0.30 0.10 0.00 0.03 0.03 0.00
-6.2: 0.33 0.09 0.01 0.03 0.05 0.00
-6.0: 0.19 0.07 0.00 0.02 0.02 0.00
-5.8: 0.47 0.13 0.01 0.04 0.08 0.00
-5.6: 0.24 0.08 0.01 0.02 0.04 0.00
-5.4: 0.29 0.10 0.00 0.02 0.04 0.00
-5.2: 0.36 0.01 0.00 0.03 0.11 0.01
-5.0: 0.36 0.00 0.00 0.03 0.12 0.01
-4.8: 0.30 0.00 0.00 0.02 0.10 0.01
-4.6: 0.51 0.01 0.00 0.02 0.17 0.01
-4.4: 0.73 0.01 0.01 0.04 0.25 0.02
-4.2: 0.81 0.03 0.01 0.05 0.28 0.02
-4.0: 0.63 0.03 0.00 0.03 0.22 0.02
-3.8: 0.54 0.02 0.00 0.02 0.19 0.02
-3.6: 0.68 0.02 0.00 0.02 0.25 0.03
-3.4: 0.68 0.02 0.00 0.03 0.25 0.02
-3.2: 0.83 0.03 0.00 0.04 0.32 0.03
-3.0: 0.69 0.03 0.00 0.02 0.27 0.03
-2.8: 0.74 0.03 0.00 0.02 0.29 0.03
-2.6: 0.76 0.03 0.00 0.02 0.31 0.03
-2.4: 0.64 0.01 0.00 0.01 0.27 0.04
-2.2: 0.82 0.01 0.00 0.01 0.35 0.05
-2.0: 0.98 0.01 0.00 0.01 0.42 0.07
-1.8: 0.90 0.01 0.00 0.01 0.41 0.05
-1.6: 0.88 0.01 0.00 0.01 0.41 0.04
-1.4: 1.01 0.01 0.00 0.01 0.49 0.04
-1.2: 0.91 0.01 0.00 0.00 0.45 0.04
-1.0: 0.65 0.00 0.00 0.00 0.32 0.03
-0.8: 0.41 0.00 0.00 0.00 0.21 0.02
-0.6: 0.04 0.00 0.00 0.00 0.02 0.00
-0.2: 0.02 0.00 0.00 0.00 0.01 0.00
0.0: 0.07 0.00 0.00 0.00 0.04 0.00
0.2: 0.01 0.00 0.00 0.00 0.00 0.00
0.6: 0.06 0.00 0.00 0.00 0.01 0.02
0.8: 0.11 0.00 0.00 0.00 0.01 0.04
1.0: 0.04 0.00 0.00 0.00 0.00 0.02
1.2: 0.37 0.00 0.00 0.00 0.03 0.13
1.4: 0.48 0.00 0.01 0.00 0.05 0.17
1.6: 0.25 0.00 0.01 0.00 0.02 0.09
1.8: 0.20 0.00 0.01 0.00 0.02 0.06
2.0: 0.34 0.00 0.01 0.01 0.03 0.11
2.2: 0.53 0.00 0.01 0.02 0.05 0.19
2.4: 0.33 0.00 0.02 0.01 0.04 0.09
2.6: 0.46 0.00 0.02 0.01 0.06 0.13
2.8: 0.49 0.00 0.02 0.01 0.07 0.16
3.0: 0.68 0.00 0.02 0.01 0.09 0.24
3.2: 0.59 0.00 0.02 0.01 0.08 0.21
3.4: 0.71 0.00 0.04 0.03 0.10 0.19
3.6: 0.82 0.00 0.05 0.04 0.13 0.17
3.8: 0.84 0.01 0.03 0.04 0.12 0.19
4.0: 0.70 0.00 0.01 0.03 0.10 0.18
4.2: 0.59 0.01 0.02 0.03 0.10 0.12
4.4: 0.64 0.01 0.02 0.04 0.11 0.13
4.6: 0.63 0.01 0.01 0.05 0.10 0.10

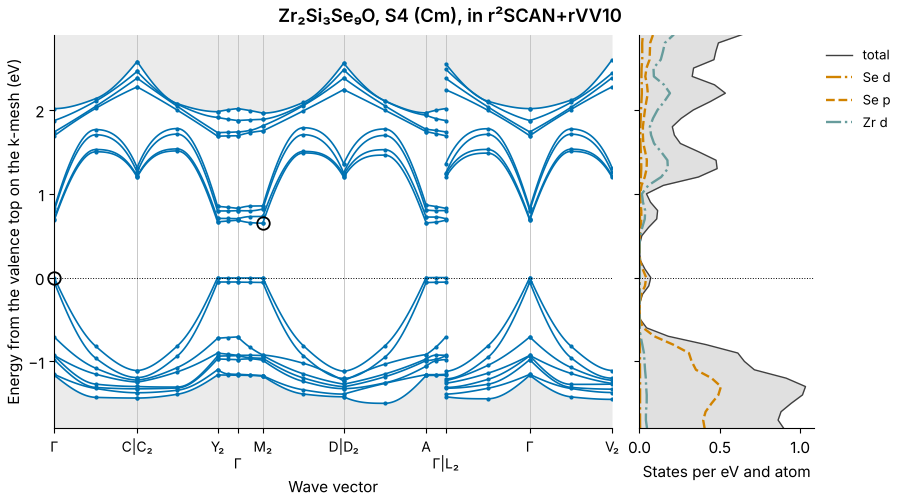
Bands and density of states of S4, in its cell of 30 atoms. The gap is 0.65 eV and direct to within 0.005 eV. The valence top lies at Γ with most weight on Se p, and the conduction bottom at M₂ with most on Zr d. Dots are calculated levels and lines join them in order of energy; only 16 bands round the valence top were kept, and any others lie in the grey areas. Rings mark the band edges.

S5, an ordered state, has 45 atoms in the cell that was calculated.
Its relaxation, from the learned potential's structure, with the volume in Å³/atom, the pressure in GPa, the largest force in eV/Å and the energy in meV/atom above the last step's:
25.988 +1.37 0.210 +2.87
26.511 +0.99 0.215 +2.01
26.601 +0.04 0.055 +0.08
26.595 0.00 0.019 0.00
Relaxed:
P1; a 3.581, b 15.939, c 21.224, α 83.8, β 90.0, γ 83.6
Zr 0.543 0.935 0.081
Zr 0.089 0.846 0.925
Zr 0.877 0.263 0.485
Zr 0.327 0.367 0.316
Zr 0.784 0.447 0.796
Zr 0.210 0.598 0.646
Si 0.264 0.489 0.968
Si 0.096 0.829 0.248
Si 0.581 0.863 0.787
Si 0.997 0.028 0.238
Si 0.492 0.033 0.549
Si 0.754 0.513 0.221
Si 0.429 0.157 0.654
Si 0.359 0.296 0.947
Si 0.694 0.631 0.509
Se 0.238 0.540 0.864
Se 0.631 0.757 0.295
Se 0.101 0.818 0.142
Se 0.218 0.587 0.174
Se 0.638 0.748 0.862
Se 0.531 0.962 0.856
Se 0.615 0.794 0.013
Se 0.019 0.986 0.992
Se 0.737 0.542 0.019
Se 0.988 0.046 0.130
Se 0.036 0.943 0.542
Se 0.443 0.133 0.464
Se 0.185 0.650 0.440
Se 0.825 0.371 0.213
Se 0.759 0.502 0.329
Se 0.884 0.251 0.355
Se 0.318 0.382 0.446
Se 0.463 0.096 0.277
Se 0.370 0.277 0.584
Se 0.900 0.215 0.983
Se 0.348 0.319 0.839
Se 0.079 0.867 0.718
Se 0.755 0.508 0.574
Se 0.650 0.719 0.587
Se 0.292 0.432 0.706
Se 0.702 0.614 0.736
Se 0.929 0.157 0.722
O 0.315 0.385 0.979
O 0.047 0.928 0.264
O 0.472 0.073 0.617
Zr has 7 Se at 2.64–2.86 Å; Si has 4 Se/O at 1.63–2.31 Å.
By those neighbours, the Zr polyhedra share edges and faces with one another and form chains; the Si polyhedra share corners with one another and form chains. All the bonds between cations and anions together form chains.

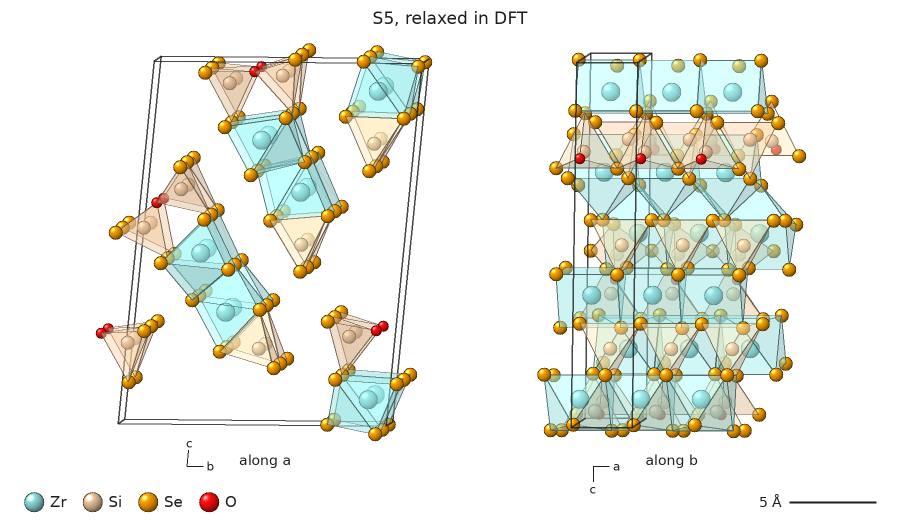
S5, relaxed in DFT, seen along a (left) and along b (right), with its conventional cell outlined. Polyhedra are drawn round Zr and Si.

Volume 26.59 Å³/atom. Energy +5.5 meV/atom above DFT's lowest, where the learned potential had +4.9 above its own lowest of these.
On the final k-mesh, 7×2×1, the largest force is 0.056 eV/Å.
The gap is 0.65 eV, and direct to within 0.005 eV.
The valence top lies at k = (0.000, 0.000, 0.000) in the calculated cell's axes, and is 93% Se p and 5% Zr d. Its inverse masses along x, y and z are 6.68, 0.01 and 0.03 per electron mass.
The conduction bottom lies at k = (0.000, 0.500, 0.000) in the calculated cell's axes, and is 60% Zr d, 22% Se p, 6% Se d and 4% Si s. Its inverse masses along x, y and z are 4.14, 0.05 and -0.42 per electron mass.
The relaxation and the bands in r²SCAN+rVV10 took 5498 s on 16 CPU cores (Intel(R) Xeon(R) Processor).
In our DFT code, on that code's own k-mesh, r²SCAN without rVV10 gives a gap of 0.67 eV and the hybrid with 15.2% exact exchange 1.44 eV. That share is 1/ε∞, with ε∞ = 6.56 from r²SCAN's linear response for S1, since this one's own ε∞ wasn't calculated. Adding the shift gives 1.42 eV.
The density of states per eV and atom, smeared by 0.1 eV, against the energy in eV from the valence top. An orbital's share counts only what lies in the atoms' spheres. Energies with no states are left out. Columns: total, O p, Si s, Si p, Se p, Zr d.
-8.0: 0.15 0.00 0.03 0.01 0.03 0.00
-7.8: 0.05 0.00 0.01 0.00 0.01 0.00
-7.6: 0.15 0.00 0.04 0.00 0.03 0.00
-7.4: 0.09 0.00 0.02 0.00 0.02 0.00
-7.2: 0.38 0.01 0.07 0.01 0.07 0.00
-7.0: 0.22 0.02 0.03 0.01 0.04 0.00
-6.8: 0.28 0.05 0.02 0.03 0.05 0.00
-6.6: 0.04 0.01 0.00 0.01 0.01 0.00
-6.4: 0.25 0.09 0.00 0.02 0.03 0.00
-6.2: 0.34 0.09 0.01 0.04 0.05 0.00
-6.0: 0.18 0.07 0.00 0.02 0.02 0.00
-5.8: 0.47 0.14 0.01 0.04 0.07 0.00
-5.6: 0.23 0.06 0.01 0.02 0.04 0.00
-5.4: 0.39 0.12 0.01 0.02 0.06 0.00
-5.2: 0.33 0.02 0.00 0.03 0.10 0.00
-5.0: 0.35 0.00 0.00 0.03 0.12 0.01
-4.8: 0.33 0.00 0.00 0.02 0.11 0.01
-4.6: 0.50 0.01 0.00 0.02 0.17 0.01
-4.4: 0.68 0.01 0.00 0.04 0.23 0.02
-4.2: 0.82 0.02 0.01 0.05 0.28 0.02
-4.0: 0.66 0.03 0.00 0.03 0.23 0.02
-3.8: 0.52 0.02 0.00 0.01 0.19 0.02
-3.6: 0.68 0.02 0.00 0.02 0.25 0.03
-3.4: 0.65 0.02 0.00 0.03 0.24 0.02
-3.2: 0.81 0.03 0.00 0.04 0.31 0.03
-3.0: 0.71 0.02 0.00 0.02 0.28 0.03
-2.8: 0.75 0.03 0.00 0.02 0.30 0.03
-2.6: 0.77 0.03 0.00 0.02 0.31 0.03
-2.4: 0.71 0.02 0.00 0.01 0.29 0.04
-2.2: 0.79 0.01 0.00 0.01 0.33 0.05
-2.0: 0.91 0.01 0.00 0.01 0.39 0.06
-1.8: 0.94 0.01 0.00 0.01 0.42 0.05
-1.6: 0.99 0.01 0.00 0.01 0.46 0.05
-1.4: 0.95 0.00 0.00 0.00 0.46 0.05
-1.2: 0.80 0.00 0.00 0.00 0.39 0.04
-1.0: 0.66 0.00 0.00 0.00 0.33 0.03
-0.8: 0.45 0.00 0.00 0.00 0.23 0.02
-0.6: 0.07 0.00 0.00 0.00 0.04 0.00
-0.2: 0.02 0.00 0.00 0.00 0.01 0.00
0.0: 0.07 0.00 0.00 0.00 0.04 0.00
0.2: 0.01 0.00 0.00 0.00 0.00 0.00
0.6: 0.06 0.00 0.00 0.00 0.01 0.02
0.8: 0.11 0.00 0.00 0.00 0.01 0.03
1.0: 0.06 0.00 0.00 0.00 0.00 0.02
1.2: 0.38 0.00 0.00 0.00 0.03 0.14
1.4: 0.45 0.00 0.01 0.00 0.04 0.16
1.6: 0.30 0.00 0.01 0.00 0.03 0.11
1.8: 0.16 0.00 0.01 0.00 0.02 0.05
2.0: 0.31 0.00 0.01 0.01 0.03 0.11
2.2: 0.53 0.00 0.01 0.02 0.05 0.18
2.4: 0.36 0.00 0.02 0.01 0.04 0.09
2.6: 0.38 0.00 0.02 0.01 0.05 0.11
2.8: 0.57 0.00 0.03 0.01 0.08 0.18
3.0: 0.65 0.00 0.02 0.01 0.08 0.23
3.2: 0.61 0.00 0.02 0.01 0.08 0.23
3.4: 0.65 0.00 0.03 0.02 0.09 0.18
3.6: 0.86 0.00 0.05 0.04 0.14 0.18
3.8: 0.85 0.01 0.03 0.05 0.12 0.19
4.0: 0.76 0.00 0.01 0.04 0.11 0.19
4.2: 0.59 0.01 0.02 0.03 0.10 0.12
4.4: 0.61 0.01 0.02 0.04 0.11 0.13
4.6: 0.61 0.01 0.01 0.04 0.10 0.10
4.8: 0.72 0.01 0.01 0.07 0.12 0.09

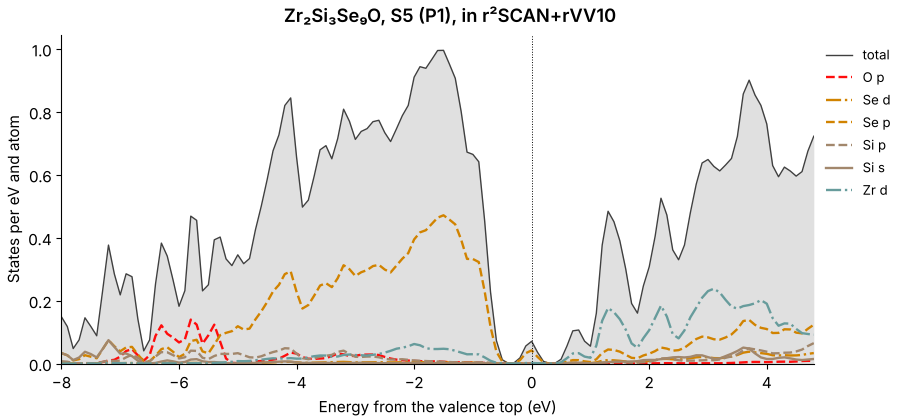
Density of states of S5, smeared by 0.1 eV. The gap on the k-mesh is 0.65 eV. The valence top has most weight on Se p, and the conduction bottom on Zr d. No bands along a path were calculated for this cell of 45 atoms.

S6, an ordered state, has 45 atoms in the cell that was calculated.
Its relaxation, from the learned potential's structure, with the volume in Å³/atom, the pressure in GPa, the largest force in eV/Å and the energy in meV/atom above the last step's:
25.459 +1.40 0.187 +3.10
25.970 +1.07 0.185 +2.18
26.177 +0.06 0.062 +0.09
26.223 -0.03 0.032 0.00
Relaxed:
P1; a 3.584, b 14.875, c 22.134, α 90.6, β 90.0, γ 90.0
Zr 0.800 0.650 0.939
Zr 0.301 0.692 0.105
Zr 0.799 0.922 0.567
Zr 0.299 0.159 0.634
Zr 0.799 0.187 0.158
Zr 0.299 0.304 0.310
Si 0.300 0.282 0.001
Si 0.299 0.602 0.769
Si 0.801 0.630 0.229
Si 0.299 0.805 0.807
Si 0.298 0.683 0.508
Si 0.800 0.273 0.743
Si 0.299 0.835 0.410
Si 0.299 0.071 0.004
Si 0.800 0.311 0.441
Se 0.300 0.307 0.102
Se 0.799 0.548 0.715
Se 0.300 0.554 0.866
Se 0.300 0.329 0.798
Se 0.800 0.554 0.140
Se 0.801 0.770 0.188
Se 0.300 0.571 0.010
Se 0.800 0.771 0.036
Se 0.800 0.352 0.956
Se 0.301 0.787 0.909
Se 0.798 0.586 0.512
Se 0.298 0.781 0.587
Se 0.300 0.327 0.506
Se 0.799 0.123 0.730
Se 0.800 0.306 0.643
Se 0.299 0.974 0.649
Se 0.799 0.110 0.552
Se 0.799 0.892 0.780
Se 0.299 0.956 0.473
Se 0.799 0.997 0.963
Se 0.299 0.063 0.107
Se 0.301 0.602 0.292
Se 0.799 0.192 0.376
Se 0.800 0.420 0.370
Se 0.299 0.144 0.242
Se 0.799 0.345 0.227
Se 0.799 0.844 0.346
O 0.300 0.176 0.983
O 0.298 0.712 0.769
O 0.298 0.738 0.444
Zr has 7 Se at 2.64–2.87 Å; Si has 4 Se/O at 1.62–2.32 Å.
By those neighbours, the Zr polyhedra share edges and faces with one another and form chains; the Si polyhedra share corners with one another and form chains. All the bonds between cations and anions together form chains.

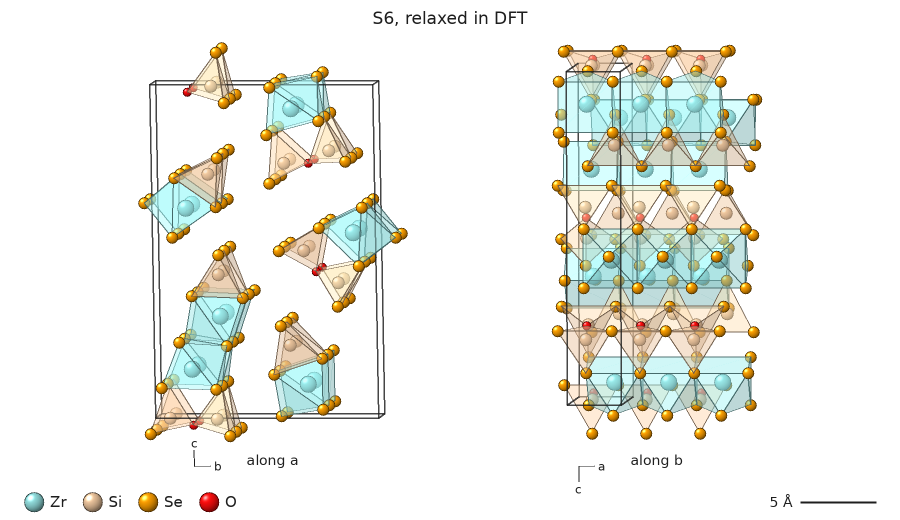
S6, relaxed in DFT, seen along a (left) and along b (right), with its conventional cell outlined. Polyhedra are drawn round Zr and Si.

Volume 26.22 Å³/atom. Energy +5.0 meV/atom above DFT's lowest, where the learned potential had +5.0 above its own lowest of these.
On the final k-mesh, 7×2×1, the largest force is 0.049 eV/Å.
The gap is 0.65 eV, and direct to within rounding.
The valence top lies at k = (0.000, 0.000, 0.000) in the calculated cell's axes, and is 92% Se p and 5% Zr d. Its inverse masses along x, y and z are 6.40, 0.00 and 0.05 per electron mass.
The conduction bottom lies at k = (0.000, 0.500, 0.000) in the calculated cell's axes, and is 60% Zr d, 20% Se p, 6% Se d, 5% Si s and 3% Se s. Its inverse masses along x, y and z are 4.12, 0.03 and -0.59 per electron mass.
The relaxation and the bands in r²SCAN+rVV10 took 2908 s on 16 CPU cores (AMD EPYC).
In our DFT code, on that code's own k-mesh, r²SCAN without rVV10 gives a gap of 0.67 eV and the hybrid with 15.2% exact exchange 1.44 eV. That share is 1/ε∞, with ε∞ = 6.56 from r²SCAN's linear response for S1, since this one's own ε∞ wasn't calculated. Adding the shift gives 1.42 eV.
The density of states per eV and atom, smeared by 0.1 eV, against the energy in eV from the valence top. An orbital's share counts only what lies in the atoms' spheres. Energies with no states are left out. Columns: total, O p, Si s, Si p, Se p, Zr d.
-8.0: 0.14 0.00 0.03 0.01 0.03 0.00
-7.8: 0.08 0.00 0.02 0.00 0.02 0.00
-7.6: 0.14 0.00 0.04 0.00 0.03 0.00
-7.4: 0.12 0.00 0.03 0.00 0.02 0.00
-7.2: 0.28 0.01 0.06 0.01 0.06 0.00
-7.0: 0.23 0.02 0.03 0.01 0.04 0.00
-6.8: 0.29 0.05 0.03 0.03 0.06 0.00
-6.6: 0.05 0.01 0.00 0.01 0.01 0.00
-6.4: 0.23 0.08 0.00 0.02 0.02 0.00
-6.2: 0.35 0.10 0.01 0.04 0.05 0.00
-6.0: 0.19 0.07 0.00 0.02 0.02 0.00
-5.8: 0.46 0.14 0.01 0.04 0.07 0.00
-5.6: 0.27 0.07 0.01 0.02 0.05 0.00
-5.4: 0.45 0.12 0.01 0.03 0.08 0.00
-5.2: 0.28 0.02 0.00 0.02 0.08 0.00
-5.0: 0.35 0.00 0.00 0.03 0.12 0.01
-4.8: 0.37 0.00 0.00 0.02 0.12 0.01
-4.6: 0.54 0.01 0.00 0.03 0.18 0.01
-4.4: 0.57 0.01 0.01 0.03 0.19 0.01
-4.2: 0.80 0.03 0.01 0.05 0.28 0.02
-4.0: 0.64 0.03 0.00 0.03 0.22 0.02
-3.8: 0.59 0.02 0.00 0.02 0.21 0.02
-3.6: 0.61 0.01 0.00 0.02 0.22 0.02
-3.4: 0.71 0.03 0.00 0.03 0.27 0.02
-3.2: 0.75 0.03 0.00 0.04 0.29 0.03
-3.0: 0.77 0.03 0.00 0.02 0.30 0.03
-2.8: 0.74 0.03 0.00 0.02 0.29 0.03
-2.6: 0.78 0.03 0.00 0.02 0.32 0.03
-2.4: 0.72 0.02 0.00 0.01 0.30 0.04
-2.2: 0.80 0.01 0.00 0.01 0.34 0.05
-2.0: 0.89 0.01 0.00 0.01 0.39 0.06
-1.8: 0.95 0.01 0.00 0.01 0.43 0.05
-1.6: 1.03 0.01 0.00 0.01 0.48 0.05
-1.4: 0.88 0.00 0.00 0.00 0.42 0.04
-1.2: 0.78 0.00 0.00 0.00 0.38 0.03
-1.0: 0.67 0.00 0.00 0.00 0.34 0.03
-0.8: 0.44 0.00 0.00 0.00 0.22 0.02
-0.6: 0.10 0.00 0.00 0.00 0.05 0.00
-0.2: 0.02 0.00 0.00 0.00 0.01 0.00
0.0: 0.07 0.00 0.00 0.00 0.04 0.00
0.2: 0.01 0.00 0.00 0.00 0.00 0.00
0.6: 0.06 0.00 0.00 0.00 0.01 0.02
0.8: 0.10 0.00 0.00 0.00 0.01 0.03
1.0: 0.08 0.00 0.00 0.00 0.01 0.03
1.2: 0.33 0.00 0.00 0.00 0.03 0.12
1.4: 0.41 0.00 0.01 0.00 0.04 0.15
1.6: 0.34 0.00 0.01 0.00 0.03 0.12
1.8: 0.21 0.00 0.01 0.00 0.02 0.07
2.0: 0.32 0.00 0.01 0.01 0.03 0.12
2.2: 0.54 0.00 0.02 0.02 0.06 0.17
2.4: 0.34 0.00 0.01 0.01 0.04 0.10
2.6: 0.43 0.00 0.02 0.01 0.06 0.13
2.8: 0.57 0.00 0.03 0.01 0.08 0.18
3.0: 0.66 0.00 0.02 0.01 0.08 0.24
3.2: 0.62 0.00 0.02 0.01 0.08 0.22
3.4: 0.64 0.00 0.03 0.02 0.09 0.17
3.6: 0.86 0.00 0.05 0.04 0.13 0.18
3.8: 0.82 0.01 0.03 0.04 0.12 0.19
4.0: 0.69 0.00 0.01 0.03 0.10 0.17
4.2: 0.60 0.00 0.02 0.03 0.10 0.13
4.4: 0.63 0.01 0.02 0.04 0.11 0.12
4.6: 0.64 0.01 0.01 0.05 0.10 0.10

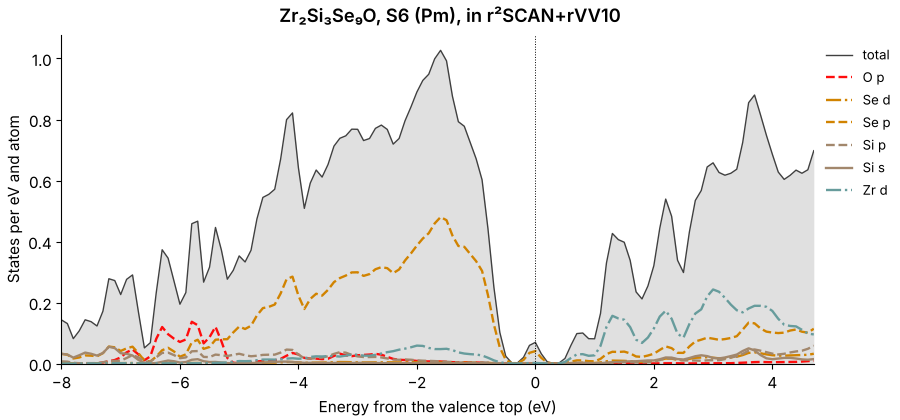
Density of states of S6, smeared by 0.1 eV. The gap on the k-mesh is 0.65 eV. The valence top has most weight on Se p, and the conduction bottom on Zr d. No bands along a path were calculated for this cell of 45 atoms.

S7, an ordered state, has 30 atoms in the cell that was calculated.
Its relaxation, from the learned potential's structure, with the volume in Å³/atom, the pressure in GPa, the largest force in eV/Å and the energy in meV/atom above the last step's:
26.296 +1.38 0.210 +3.01
26.824 +1.06 0.218 +2.31
26.878 0.00 0.056 +0.15
26.853 -0.01 0.018 0.00
Relaxed:
Cm; a 29.318, b 3.586, c 15.805, α 90.0, β 104.1, γ 90.0
Zr 2a 0.104 0.500 0.254
Zr 2a 0.083 0.000 0.009
Zr 2a 0.322 0.500 0.634
Zr 2a 0.340 0.000 0.405
Si 2a 0.402 0.000 0.859
Si 2a 0.025 0.000 0.409
Si 2a 0.122 0.500 0.855
Si 2a 0.132 0.000 0.501
Si 2a 0.295 0.000 0.857
Si 2a 0.299 0.500 0.217
Se 2a 0.395 0.000 0.713
Se 2a 0.482 0.000 0.437
Se 2a 0.031 0.000 0.269
Se 2a 0.279 0.000 0.123
Se 2a 0.041 0.500 0.088
Se 2a 0.047 0.500 0.871
Se 2a 0.145 0.000 0.173
Se 2a 0.157 0.500 0.000
Se 2a 0.445 0.500 0.926
Se 2a 0.156 0.000 0.374
Se 2a 0.264 0.500 0.914
Se 2a 0.271 0.000 0.709
Se 2a 0.140 0.000 0.777
Se 2a 0.266 0.500 0.332
Se 2a 0.375 0.500 0.298
Se 2a 0.280 0.000 0.517
Se 2a 0.383 0.500 0.521
Se 2a 0.164 0.500 0.586
O 2a 0.352 0.000 0.886
O 2a 0.075 0.000 0.481
Zr has 7 Se at 2.65–2.84 Å; Si has 4 Se/O at 1.62–2.31 Å.
By those neighbours, the Zr polyhedra share edges and faces with one another and form chains; the Si polyhedra share corners with one another and form chains. All the bonds between cations and anions together form chains.

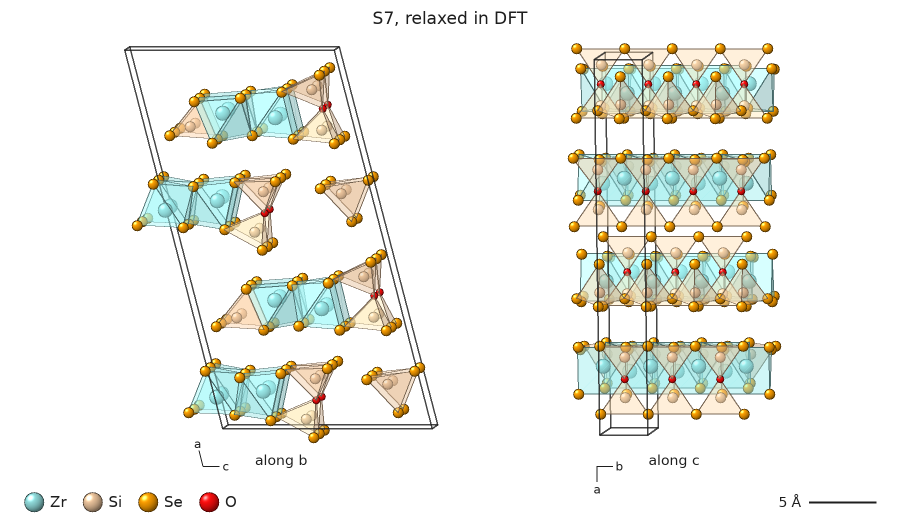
S7, relaxed in DFT, seen along b (left) and along c (right), with its conventional cell outlined. Polyhedra are drawn round Zr and Si.

Volume 26.85 Å³/atom. Energy +5.5 meV/atom above DFT's lowest, where the learned potential had +5.2 above its own lowest of these.
On the final k-mesh, 7×2×2, the largest force is 0.047 eV/Å.
The gap is 0.62 eV, and the smallest direct one 0.64 eV.
The valence top lies at Γ, and is 93% Se p and 5% Zr d. Its inverse masses along x, y and z are 0.16, 6.72 and 0.17 per electron mass.
The conduction bottom lies at Y_2, and is 62% Zr d, 20% Se p, 5% Se d and 5% Si s. Its inverse masses along x, y and z are 0.35, 4.22 and 1.07 per electron mass.
The relaxation and the bands in r²SCAN+rVV10 took 2868 s on 16 CPU cores (Intel(R) Xeon(R) Processor).
In our DFT code, on that code's own k-mesh, r²SCAN without rVV10 gives a gap of 0.68 eV and the hybrid with 15.2% exact exchange 1.44 eV. That share is 1/ε∞, with ε∞ = 6.56 from r²SCAN's linear response for S1, since this one's own ε∞ wasn't calculated. Adding the shift gives 1.38 eV.
The bands nearest the valence top, in eV from it:
Γ: -1.15 -1.13 -0.97 -0.91 -0.79 -0.68 -0.07 0.00 0.66 0.71 0.80 0.83 1.66 1.69 1.95 2.00
C: -1.47 -1.40 -1.36 -1.33 -1.28 -1.24 -1.19 -1.16 1.18 1.21 1.32 1.37 2.22 2.29 2.46 2.58
C_2: -1.47 -1.40 -1.36 -1.33 -1.28 -1.24 -1.19 -1.16 1.18 1.21 1.32 1.37 2.22 2.29 2.46 2.58
Y_2: -1.15 -1.12 -0.95 -0.92 -0.76 -0.73 -0.05 -0.02 0.62 0.76 0.80 0.83 1.61 1.75 1.91 2.01
M_2: -1.16 -1.13 -0.99 -0.97 -0.94 -0.91 -0.06 -0.01 0.68 0.71 0.82 0.86 1.76 1.82 1.91 1.95
D: -1.48 -1.43 -1.36 -1.34 -1.30 -1.24 -1.22 -1.16 1.19 1.23 1.38 1.42 2.21 2.31 2.52 2.58
D_2: -1.48 -1.43 -1.36 -1.34 -1.30 -1.24 -1.22 -1.16 1.19 1.23 1.38 1.42 2.21 2.31 2.52 2.58
A: -1.15 -1.13 -1.05 -1.02 -0.94 -0.92 -0.05 -0.01 0.68 0.71 0.84 0.86 1.78 1.84 1.87 1.94
L_2: -1.48 -1.45 -1.38 -1.31 -1.29 -1.26 -1.19 -1.17 1.19 1.23 1.38 1.42 2.20 2.33 2.47 2.61
V_2: -1.48 -1.41 -1.36 -1.32 -1.29 -1.23 -1.20 -1.15 1.18 1.21 1.32 1.36 2.22 2.29 2.48 2.56
0.5 of the way from Γ to C: -1.41 -1.32 -1.24 -1.20 -1.15 -1.13 -0.92 -0.90 1.47 1.53 1.73 1.78 1.98 2.06 2.10 2.12
0.5 of the way from C_2 to Y_2: -1.41 -1.34 -1.23 -1.18 -1.14 -1.10 -0.93 -0.89 1.49 1.53 1.75 1.80 1.94 2.02 2.06 2.11
0.5 of the way from Y_2 to Γ: -1.16 -1.12 -0.96 -0.92 -0.78 -0.70 -0.06 -0.01 0.63 0.74 0.80 0.83 1.63 1.73 1.93 2.00
0.5 of the way from Γ to M_2: -1.15 -1.13 -0.96 -0.91 -0.90 -0.83 -0.06 -0.01 0.67 0.71 0.81 0.85 1.69 1.78 1.91 1.99
0.5 of the way from M_2 to D: -1.42 -1.37 -1.31 -1.22 -1.08 -1.02 -0.92 -0.91 1.47 1.51 1.75 1.78 1.94 2.03 2.07 2.10
0.5 of the way from D_2 to A: -1.47 -1.37 -1.26 -1.23 -1.10 -1.04 -0.92 -0.90 1.46 1.50 1.74 1.76 1.96 2.04 2.08 2.12
0.5 of the way from A to Γ: -1.15 -1.13 -0.96 -0.92 -0.92 -0.82 -0.06 -0.01 0.67 0.71 0.82 0.84 1.71 1.75 1.93 1.98
0.5 of the way from L_2 to Γ: -1.41 -1.35 -1.25 -1.21 -1.14 -1.06 -0.92 -0.90 1.47 1.52 1.74 1.78 1.96 2.04 2.08 2.10
0.5 of the way from Γ to V_2: -1.41 -1.31 -1.24 -1.19 -1.15 -1.12 -0.92 -0.90 1.48 1.53 1.74 1.79 1.96 2.04 2.08 2.11
The density of states per eV and atom, smeared by 0.1 eV, against the energy in eV from the valence top. An orbital's share counts only what lies in the atoms' spheres. Energies with no states are left out. Columns: total, O p, Si s, Si p, Se p, Zr d.
-8.0: 0.15 0.00 0.03 0.01 0.03 0.00
-7.8: 0.03 0.00 0.01 0.00 0.01 0.00
-7.6: 0.13 0.00 0.03 0.00 0.02 0.00
-7.4: 0.12 0.00 0.03 0.00 0.02 0.00
-7.2: 0.37 0.01 0.07 0.01 0.07 0.00
-7.0: 0.23 0.02 0.03 0.01 0.04 0.00
-6.8: 0.27 0.04 0.02 0.03 0.05 0.00
-6.6: 0.05 0.01 0.00 0.01 0.01 0.00
-6.4: 0.31 0.11 0.00 0.03 0.03 0.00
-6.2: 0.30 0.08 0.01 0.03 0.05 0.00
-6.0: 0.20 0.07 0.00 0.02 0.02 0.00
-5.8: 0.51 0.14 0.01 0.04 0.08 0.00
-5.6: 0.21 0.07 0.01 0.01 0.03 0.00
-5.4: 0.33 0.10 0.00 0.02 0.05 0.00
-5.2: 0.36 0.01 0.00 0.03 0.11 0.01
-5.0: 0.32 0.00 0.00 0.03 0.11 0.01
-4.8: 0.30 0.00 0.00 0.02 0.10 0.01
-4.6: 0.55 0.01 0.00 0.03 0.18 0.01
-4.4: 0.72 0.02 0.01 0.04 0.24 0.02
-4.2: 0.73 0.03 0.01 0.04 0.25 0.01
-4.0: 0.65 0.03 0.00 0.03 0.22 0.02
-3.8: 0.59 0.02 0.00 0.02 0.21 0.02
-3.6: 0.64 0.02 0.00 0.02 0.23 0.02
-3.4: 0.72 0.02 0.00 0.03 0.27 0.03
-3.2: 0.81 0.03 0.00 0.04 0.31 0.03
-3.0: 0.70 0.03 0.00 0.02 0.27 0.03
-2.8: 0.68 0.03 0.00 0.02 0.27 0.02
-2.6: 0.76 0.03 0.00 0.02 0.31 0.03
-2.4: 0.63 0.01 0.00 0.01 0.26 0.04
-2.2: 0.81 0.01 0.00 0.01 0.34 0.05
-2.0: 0.94 0.01 0.00 0.01 0.40 0.07
-1.8: 0.88 0.01 0.00 0.01 0.40 0.05
-1.6: 1.04 0.01 0.00 0.01 0.49 0.05
-1.4: 1.01 0.01 0.00 0.01 0.49 0.05
-1.2: 0.92 0.01 0.00 0.01 0.46 0.04
-1.0: 0.67 0.00 0.00 0.00 0.33 0.03
-0.8: 0.38 0.00 0.00 0.00 0.19 0.02
-0.6: 0.04 0.00 0.00 0.00 0.02 0.00
-0.2: 0.02 0.00 0.00 0.00 0.01 0.00
0.0: 0.07 0.00 0.00 0.00 0.04 0.00
0.2: 0.01 0.00 0.00 0.00 0.00 0.00
0.6: 0.06 0.00 0.00 0.00 0.01 0.02
0.8: 0.11 0.00 0.00 0.00 0.01 0.04
1.0: 0.04 0.00 0.00 0.00 0.00 0.02
1.2: 0.32 0.00 0.00 0.00 0.03 0.12
1.4: 0.50 0.00 0.01 0.01 0.05 0.18
1.6: 0.27 0.00 0.01 0.00 0.03 0.10
1.8: 0.23 0.00 0.01 0.00 0.02 0.07
2.0: 0.36 0.00 0.01 0.01 0.03 0.12
2.2: 0.54 0.00 0.02 0.02 0.05 0.19
2.4: 0.33 0.00 0.02 0.01 0.04 0.09
2.6: 0.41 0.00 0.02 0.01 0.06 0.12
2.8: 0.48 0.00 0.02 0.01 0.06 0.16
3.0: 0.69 0.00 0.02 0.01 0.09 0.25
3.2: 0.65 0.00 0.02 0.02 0.08 0.22
3.4: 0.68 0.00 0.04 0.03 0.10 0.18
3.6: 0.79 0.00 0.04 0.04 0.12 0.17
3.8: 0.78 0.00 0.03 0.04 0.11 0.19
4.0: 0.74 0.00 0.02 0.03 0.12 0.19
4.2: 0.54 0.00 0.02 0.02 0.09 0.12
4.4: 0.67 0.01 0.02 0.04 0.12 0.12
4.6: 0.64 0.01 0.01 0.05 0.11 0.10
4.8: 0.70 0.01 0.02 0.06 0.13 0.09

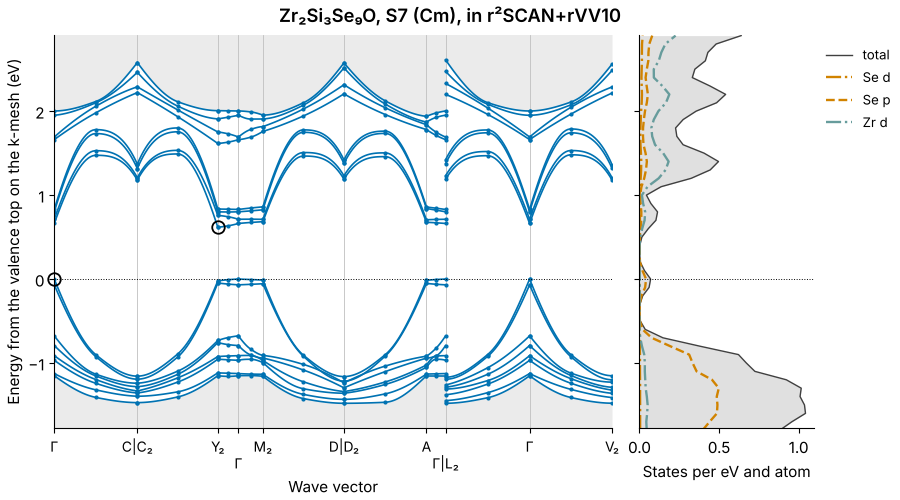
Bands and density of states of S7, in its cell of 30 atoms. The gap is 0.62 eV and indirect. The valence top lies at Γ with most weight on Se p, and the conduction bottom at Y₂ with most on Zr d. Dots are calculated levels and lines join them in order of energy; only 16 bands round the valence top were kept, and any others lie in the grey areas. Rings mark the band edges.

S8, an ordered state, has 60 atoms in the cell that was calculated.
Its relaxation, from the learned potential's structure, with the volume in Å³/atom, the pressure in GPa, the largest force in eV/Å and the energy in meV/atom above the last step's:
26.599 +1.35 0.200 +2.91
27.095 +1.04 0.213 +2.27
27.159 +0.23 0.057 +0.09
27.152 +0.01 0.018 0.00
Relaxed:
Cm; a 29.530, b 3.585, c 31.778, α 90.0, β 104.4, γ 90.0
Zr 2a 0.934 0.500 0.374
Zr 2a 0.880 0.000 0.469
Zr 2a 0.692 0.500 0.181
Zr 2a 0.666 0.000 0.291
Zr 2a 0.414 0.000 0.877
Zr 2a 0.939 0.000 0.000
Zr 2a 0.189 0.000 0.694
Zr 2a 0.181 0.500 0.811
Si 2a 0.619 0.000 0.066
Si 2a 0.992 0.000 0.280
Si 2a 0.904 0.500 0.079
Si 2a 0.883 0.000 0.254
Si 2a 0.727 0.000 0.074
Si 2a 0.703 0.500 0.386
Si 2a 0.097 0.500 0.589
Si 2a 0.991 0.000 0.800
Si 2a 0.886 0.500 0.563
Si 2a 0.884 0.000 0.754
Si 2a 0.199 0.500 0.578
Si 2a 0.225 0.000 0.903
Se 2a 0.622 0.000 0.138
Se 2a 0.030 0.500 0.259
Se 2a 0.998 0.000 0.353
Se 2a 0.720 0.000 0.433
Se 2a 0.977 0.500 0.068
Se 2a 0.867 0.500 0.007
Se 2a 0.960 0.000 0.438
Se 2a 0.854 0.500 0.406
Se 2a 0.577 0.500 0.031
Se 2a 0.871 0.000 0.322
Se 2a 0.761 0.500 0.050
Se 2a 0.746 0.000 0.148
Se 2a 0.887 0.000 0.119
Se 2a 0.739 0.500 0.331
Se 2a 0.129 0.000 0.342
Se 2a 0.730 0.000 0.241
Se 2a 0.627 0.500 0.231
Se 2a 0.846 0.500 0.215
Se 2a 0.115 0.500 0.663
Se 2a 0.035 0.500 0.787
Se 2a 0.985 0.000 0.870
Se 2a 0.246 0.500 0.949
Se 2a 0.942 0.500 0.525
Se 2a 0.825 0.500 0.502
Se 2a 0.478 0.000 0.959
Se 2a 0.374 0.500 0.919
Se 2a 0.050 0.000 0.563
Se 2a 0.362 0.500 0.817
Se 2a 0.224 0.000 0.544
Se 2a 0.234 0.500 0.650
Se 2a 0.887 0.000 0.609
Se 2a 0.255 0.000 0.844
Se 2a 0.149 0.000 0.865
Se 2a 0.235 0.500 0.750
Se 2a 0.135 0.000 0.755
Se 2a 0.353 0.000 0.711
O 2a 0.671 0.000 0.056
O 2a 0.938 0.000 0.254
O 2a 0.143 0.500 0.569
O 2a 0.941 0.000 0.764
Zr has 7 Se at 2.65–2.84 Å; Si has 4 Se/O at 1.62–2.31 Å.
By those neighbours, the Zr polyhedra share edges and faces with one another and form chains; the Si polyhedra share corners with one another and form chains. All the bonds between cations and anions together form chains.

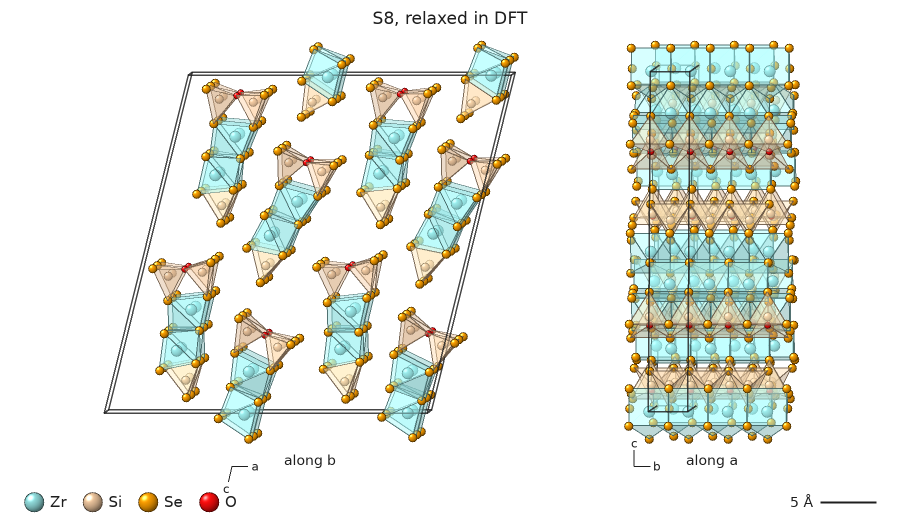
S8, relaxed in DFT, seen along b (left) and along a (right), with its conventional cell outlined. Polyhedra are drawn round Zr and Si.

Volume 27.15 Å³/atom. Energy +6.9 meV/atom above DFT's lowest, where the learned potential had +6.6 above its own lowest of these.
On the final k-mesh, 7×2×1, the largest force is 0.056 eV/Å.
The gap is 0.51 eV, and the smallest direct one 0.52 eV.
The valence top lies at k = (0.000, 0.000, 0.000) in the calculated cell's axes, and is 93% Se p and 5% Zr d. Its inverse masses along x, y and z are 0.13, 6.74 and 0.00 per electron mass.
The conduction bottom lies at k = (0.000, 0.500, 0.000) in the calculated cell's axes, and is 60% Zr d, 23% Se p, 5% Se d and 4% Si s. Its inverse masses along x, y and z are 0.34, 3.96 and 0.19 per electron mass.
The relaxation and the bands in r²SCAN+rVV10 took 8189 s on 16 CPU cores (AMD EPYC).
In our DFT code, on that code's own k-mesh, r²SCAN without rVV10 gives a gap of 0.56 eV and the hybrid with 15.2% exact exchange 1.33 eV. That share is 1/ε∞, with ε∞ = 6.56 from r²SCAN's linear response for S1, since this one's own ε∞ wasn't calculated. Adding the shift gives 1.28 eV.
The density of states per eV and atom, smeared by 0.1 eV, against the energy in eV from the valence top. An orbital's share counts only what lies in the atoms' spheres. Energies with no states are left out. Columns: total, O p, Si s, Se p, Zr d.
-8.0: 0.12 0.00 0.03 0.03 0.00
-7.8: 0.07 0.00 0.02 0.01 0.00
-7.6: 0.13 0.00 0.03 0.02 0.00
-7.4: 0.19 0.00 0.04 0.04 0.00
-7.2: 0.31 0.01 0.06 0.06 0.00
-7.0: 0.25 0.03 0.03 0.05 0.00
-6.8: 0.19 0.03 0.02 0.04 0.00
-6.6: 0.11 0.04 0.00 0.01 0.00
-6.4: 0.31 0.10 0.01 0.04 0.00
-6.2: 0.28 0.08 0.01 0.04 0.00
-6.0: 0.28 0.09 0.01 0.04 0.00
-5.8: 0.40 0.11 0.01 0.06 0.00
-5.6: 0.27 0.09 0.01 0.04 0.00
-5.4: 0.38 0.08 0.00 0.08 0.00
-5.2: 0.33 0.01 0.00 0.11 0.01
-5.0: 0.32 0.00 0.00 0.11 0.01
-4.8: 0.39 0.01 0.00 0.13 0.01
-4.6: 0.61 0.01 0.00 0.20 0.01
-4.4: 0.68 0.02 0.01 0.23 0.01
-4.2: 0.79 0.03 0.01 0.27 0.02
-4.0: 0.58 0.02 0.00 0.20 0.02
-3.8: 0.60 0.02 0.00 0.22 0.02
-3.6: 0.67 0.02 0.00 0.25 0.02
-3.4: 0.74 0.02 0.00 0.28 0.03
-3.2: 0.76 0.03 0.00 0.29 0.03
-3.0: 0.68 0.03 0.00 0.27 0.03
-2.8: 0.73 0.03 0.00 0.29 0.03
-2.6: 0.75 0.02 0.00 0.31 0.03
-2.4: 0.66 0.01 0.00 0.27 0.04
-2.2: 0.87 0.01 0.00 0.37 0.06
-2.0: 0.94 0.01 0.00 0.41 0.06
-1.8: 0.93 0.01 0.00 0.43 0.04
-1.6: 1.07 0.01 0.00 0.51 0.05
-1.4: 0.99 0.01 0.00 0.48 0.04
-1.2: 0.74 0.00 0.00 0.36 0.03
-1.0: 0.61 0.00 0.00 0.31 0.03
-0.8: 0.26 0.00 0.00 0.13 0.01
-0.6: 0.02 0.00 0.00 0.01 0.00
-0.2: 0.04 0.00 0.00 0.03 0.00
0.0: 0.05 0.00 0.00 0.03 0.00
0.4: 0.01 0.00 0.00 0.00 0.00
0.6: 0.08 0.00 0.00 0.01 0.02
0.8: 0.09 0.00 0.00 0.01 0.03
1.0: 0.11 0.00 0.00 0.01 0.04
1.2: 0.38 0.00 0.00 0.03 0.14
1.4: 0.45 0.00 0.01 0.04 0.16
1.6: 0.27 0.00 0.01 0.03 0.09
1.8: 0.24 0.00 0.01 0.02 0.08
2.0: 0.39 0.00 0.01 0.04 0.14
2.2: 0.50 0.00 0.02 0.05 0.17
2.4: 0.36 0.00 0.02 0.04 0.10
2.6: 0.43 0.00 0.02 0.06 0.13
2.8: 0.60 0.00 0.02 0.08 0.20
3.0: 0.65 0.00 0.02 0.08 0.24
3.2: 0.65 0.00 0.02 0.09 0.21
3.4: 0.70 0.00 0.04 0.11 0.17
3.6: 0.79 0.00 0.04 0.12 0.18
3.8: 0.82 0.00 0.03 0.12 0.20
4.0: 0.65 0.00 0.02 0.10 0.16
4.2: 0.62 0.01 0.02 0.11 0.13
4.4: 0.63 0.01 0.02 0.11 0.11
4.6: 0.65 0.01 0.01 0.11 0.09

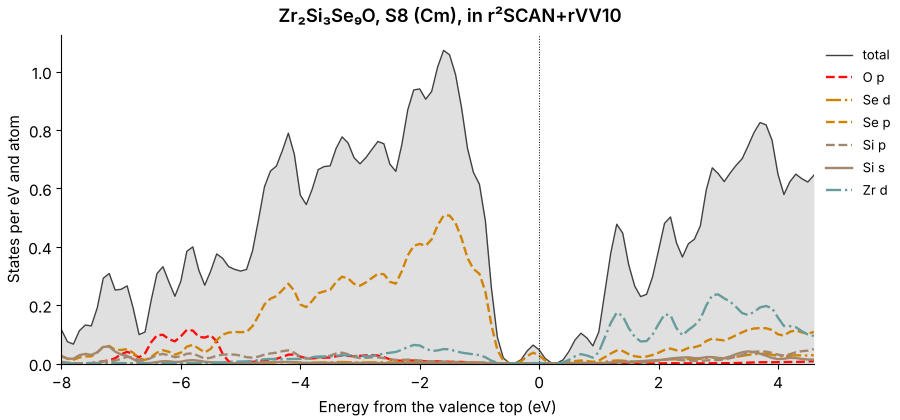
Density of states of S8, smeared by 0.1 eV. The gap on the k-mesh is 0.51 eV. The valence top has most weight on Se p, and the conduction bottom on Zr d. No bands along a path were calculated for this cell of 60 atoms.
